# The electronic structure of NaInAgHgO2, state by state

The nominal charges in NaInAgHgO2 are Na +1, In +1, Ag +1, Hg +1 and O -2. A search with a learned interatomic potential found its low states, of which a few were chosen to stand for the rest. The states were relaxed in DFT (VASP 6.6.1, r²SCAN+rVV10, PAW, a cutoff of 600 eV, no spin-orbit coupling and no U), keeping their symmetry. They were picked by the potential's energies, as the lowest states of the close polymorphs and of some unlike ones, with samples of the orderings, so some low states are left out. The relaxations used a coarser k-mesh than the final energies and bands. A structure is given by its space group, its conventional cell in Å and degrees, and one atom of each site, with its Wyckoff position and fractional coordinates. Wave vectors and meshes refer to the primitive cell that was calculated, which isn't always the one printed. An atom's neighbours are those within 1.2 times the distance of its nearest, with each distance scaled by the two atoms' covalent radii, and any within the sum of those radii.

F1-1, one ordering of polymorph F1, has 36 atoms in the cell that was calculated.
Its relaxation, from the learned potential's structure, with the volume in Å³/atom, the pressure in GPa, the largest force in eV/Å and the energy in meV/atom above the last step's:
15.334 +1.52 0.283 +2.23
15.643 +0.23 0.274 +2.35
15.453 +0.17 0.049 0.00
15.484 +0.04 0.020 -0.03
15.484 +0.03 0.097 +0.44
15.795 -1.24 0.100 +1.67
15.484 +0.18 0.057 -0.02
15.795 -1.24 0.033 +1.28
15.468 +0.14 0.068 +0.09
15.462 +0.13 0.033 0.00
The relaxation didn't finish. Its last structure:
Cm; a 16.793, b 3.232, c 21.442, α 90.0, β 106.9, γ 90.0
Na 2a 0.790 0.500 0.007
Na 2a 0.101 0.500 0.264
Na 2a 0.955 0.000 0.009
Na 2a 0.781 0.500 0.264
Na 2a 0.622 0.000 0.007
Na 2a 0.981 0.000 0.752
In 2a 0.782 0.000 0.137
In 2a 0.295 0.500 0.874
In 2a 0.949 0.500 0.142
In 2a 0.963 0.500 0.879
In 2a 0.615 0.500 0.137
In 2a 0.129 0.000 0.876
Ag 2a 0.229 0.000 0.504
Ag 2a 0.298 0.500 0.724
Ag 2a 0.881 0.000 0.528
Ag 2a 0.155 0.000 0.711
Ag 2a 0.181 0.500 0.604
Ag 2a 0.918 0.500 0.429
Hg 2a 0.843 0.500 0.631
Hg 2a 0.956 0.000 0.323
Hg 2a 0.051 0.000 0.516
Hg 2a 0.018 0.500 0.636
Hg 2a 0.768 0.000 0.389
Hg 2a 0.105 0.500 0.409
O 2a 0.873 0.000 0.082
O 2a 0.206 0.500 0.932
O 2a 0.390 0.500 0.822
O 2a 0.855 0.500 0.193
O 2a 0.038 0.500 0.083
O 2a 0.371 0.000 0.933
O 2a 0.051 0.500 0.822
O 2a 0.028 0.000 0.196
O 2a 0.704 0.500 0.081
O 2a 0.040 0.000 0.935
O 2a 0.219 0.000 0.820
O 2a 0.693 0.000 0.197
Na has 3 or 6 O at 2.24–2.44 Å; In has 6 O at 2.16–2.25 Å; Ag has 0 or 1 O at 2.22–2.27 Å; Ag–Ag contacts of 2.75 Å.
By those neighbours, the Na polyhedra share corners and edges with one another and form chains and sheets; the In polyhedra share edges with one another and form sheets; no two Ag share an anion; no two Hg share an anion. All the bonds between cations and anions together form isolated groups and sheets.

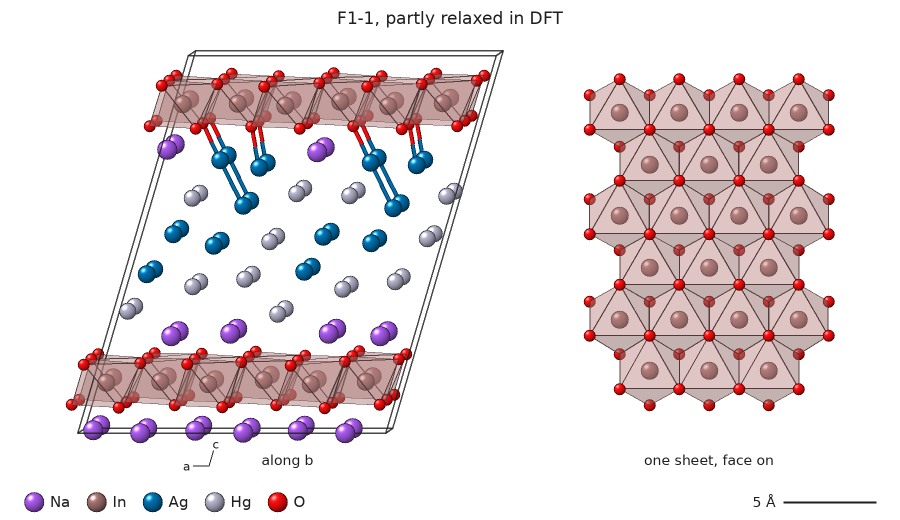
F1-1, partly relaxed in DFT, seen along b (left) and as one sheet, face on (right), with its conventional cell outlined. Polyhedra are drawn round In, and the bonds of Na are left out.

Volume 15.46 Å³/atom. Energy 0.0 meV/atom above DFT's lowest, where the learned potential had 0.0 above its own lowest of these.
On the final k-mesh, 11×4×2, the largest force is 0.123 eV/Å.
It is a metal, with 0.108 states per eV and atom at the Fermi level, whose weight in the atoms' spheres is 34% Hg p, 18% Ag d, 14% Hg s, 8% Ag s and 8% O p.
The relaxation and the bands in r²SCAN+rVV10 took 24860 s on 16 CPU cores (AMD EPYC), not counting earlier runs of it.
The bands nearest the Fermi level, in eV from it:
Γ: -2.05 -2.04 -2.00 -1.99 -1.91 -1.55 -1.19 -0.94 0.46 0.92 1.51 1.74 2.15 2.82 3.06 3.57
C: -2.05 -1.93 -1.50 -1.40 -0.73 -0.52 -0.12 -0.01 0.50 0.87 1.13 1.62 2.31 2.38 3.00 3.47
C_2: -2.05 -1.93 -1.50 -1.40 -0.73 -0.52 -0.12 -0.01 0.50 0.87 1.13 1.62 2.31 2.38 3.00 3.47
Y_2: -2.08 -2.03 -2.02 -2.01 -1.90 -1.34 -0.99 -0.65 -0.29 -0.13 0.64 1.67 2.14 2.42 2.63 2.93
M_2: -2.08 -2.03 -2.02 -1.98 -1.90 -1.34 -0.99 -0.65 -0.29 -0.11 0.64 1.58 2.09 2.53 2.85 2.91
D: -2.06 -1.90 -1.49 -1.42 -0.74 -0.54 -0.17 -0.06 0.50 0.83 1.14 1.66 2.31 2.36 3.05 3.46
D_2: -2.06 -1.90 -1.49 -1.42 -0.74 -0.54 -0.17 -0.06 0.50 0.83 1.14 1.66 2.31 2.36 3.05 3.46
A: -2.06 -2.04 -2.00 -1.99 -1.91 -1.63 -1.22 -0.99 0.63 1.05 1.27 1.56 2.35 2.77 3.21 3.48
L_2: -2.02 -1.94 -1.47 -1.18 -0.99 -0.82 -0.29 0.15 0.27 1.06 1.35 1.46 1.85 2.44 2.98 3.47
V_2: -2.02 -1.92 -1.47 -1.18 -0.99 -0.82 -0.29 0.15 0.27 1.06 1.35 1.46 1.85 2.44 2.98 3.48
0.2 of the way from Γ to C: -2.20 -2.19 -2.10 -2.06 -2.00 -1.36 -1.00 -0.71 0.77 1.24 1.74 2.07 2.36 3.04 3.28 3.72
0.4 of the way from Γ to C: -2.24 -2.18 -2.16 -2.10 -2.05 -0.93 -0.45 -0.05 1.36 2.03 2.31 2.88 2.90 3.60 3.73 4.02
0.6 of the way from Γ to C: -2.21 -2.15 -2.11 -2.03 -1.60 -0.32 0.28 0.86 1.32 1.71 2.06 2.64 2.83 3.04 3.28 3.88
0.8 of the way from Γ to C: -2.10 -2.04 -1.63 -1.52 -1.01 -0.38 -0.09 0.03 0.30 0.73 1.61 2.02 2.06 2.74 3.29 3.81
0.2 of the way from C_2 to Y_2: -2.03 -2.03 -1.60 -0.88 -0.51 0.15 0.23 0.65 0.84 1.41 1.56 2.07 2.17 2.37 2.67 3.14
0.4 of the way from C_2 to Y_2: -2.03 -2.03 -1.99 -1.32 -0.97 0.01 0.40 0.91 1.17 1.25 1.45 2.33 2.59 3.14 3.26 3.63
0.6 of the way from C_2 to Y_2: -2.15 -2.13 -2.08 -1.86 -1.49 -0.67 -0.27 0.22 0.40 0.51 1.57 2.33 2.90 3.21 3.24 3.32
0.8 of the way from C_2 to Y_2: -2.19 -2.15 -2.12 -2.08 -1.83 -1.16 -0.78 -0.41 -0.10 0.03 0.89 1.87 2.37 2.65 2.81 3.05
0.2 of the way from Y_2 to Γ: -2.10 -2.08 -2.03 -2.02 -1.90 -1.57 -0.91 -0.57 -0.11 0.18 0.51 1.57 2.01 2.49 2.81 3.06
0.4 of the way from Y_2 to Γ: -2.10 -2.07 -2.03 -2.01 -1.94 -1.90 -1.01 -0.20 0.12 0.36 0.81 1.35 1.93 2.53 3.06 3.19
0.6 of the way from Y_2 to Γ: -2.10 -2.07 -2.03 -2.01 -1.90 -1.86 -1.13 -0.39 0.26 0.87 1.07 1.47 1.94 2.44 3.06 3.31
0.8 of the way from Y_2 to Γ: -2.06 -2.03 -2.02 -2.00 -1.90 -1.67 -1.19 -0.75 0.45 0.84 1.54 1.65 2.00 2.52 3.20 3.50
0.2 of the way from Γ to M_2: -2.06 -2.03 -2.02 -2.00 -1.90 -1.67 -1.19 -0.75 0.44 0.84 1.57 1.69 1.92 2.55 3.21 3.50
0.4 of the way from Γ to M_2: -2.10 -2.07 -2.03 -2.01 -1.90 -1.86 -1.12 -0.39 0.25 0.82 1.08 1.54 1.91 2.43 3.06 3.28
0.6 of the way from Γ to M_2: -2.10 -2.07 -2.03 -2.01 -1.92 -1.90 -1.00 -0.21 0.12 0.36 0.79 1.31 2.06 2.44 3.03 3.24
0.8 of the way from Γ to M_2: -2.10 -2.08 -2.03 -2.02 -1.90 -1.57 -0.90 -0.56 -0.11 0.19 0.51 1.47 2.14 2.45 2.88 3.13
0.2 of the way from M_2 to D: -2.19 -2.16 -2.12 -2.08 -1.82 -1.16 -0.78 -0.41 -0.09 0.05 0.89 1.80 2.31 2.75 3.02 3.09
0.4 of the way from M_2 to D: -2.15 -2.13 -2.08 -1.87 -1.48 -0.66 -0.26 0.23 0.42 0.53 1.58 2.30 2.83 3.22 3.39 3.44
0.6 of the way from M_2 to D: -2.06 -2.03 -1.99 -1.31 -0.95 0.03 0.42 0.93 1.18 1.27 1.41 2.30 2.59 3.13 3.24 3.56
0.8 of the way from M_2 to D: -2.04 -2.02 -1.57 -0.92 -0.48 0.13 0.20 0.64 0.83 1.39 1.56 2.05 2.17 2.36 2.64 3.13
0.2 of the way from D_2 to A: -2.09 -2.08 -1.64 -1.53 -1.01 -0.34 -0.08 0.06 0.36 0.73 1.59 2.03 2.07 2.75 3.32 3.83
0.4 of the way from D_2 to A: -2.19 -2.14 -2.09 -2.04 -1.61 -0.34 0.26 0.84 1.35 1.76 2.08 2.69 2.86 3.05 3.27 3.62
0.6 of the way from D_2 to A: -2.25 -2.22 -2.18 -2.10 -2.04 -0.94 -0.48 -0.07 1.36 2.13 2.30 2.50 3.13 3.56 3.81 4.05
0.8 of the way from D_2 to A: -2.19 -2.15 -2.11 -2.06 -2.00 -1.40 -1.02 -0.73 0.84 1.44 1.56 1.77 2.57 2.99 3.42 3.65
0.2 of the way from A to Γ: -2.06 -2.04 -2.00 -1.99 -1.91 -1.62 -1.21 -0.98 0.61 1.02 1.32 1.56 2.33 2.78 3.20 3.49
0.4 of the way from A to Γ: -2.06 -2.04 -2.00 -1.99 -1.91 -1.60 -1.21 -0.97 0.57 0.97 1.42 1.57 2.29 2.79 3.15 3.52
0.6 of the way from A to Γ: -2.06 -2.04 -2.00 -1.99 -1.91 -1.58 -1.20 -0.96 0.52 0.94 1.48 1.62 2.24 2.80 3.11 3.54
0.8 of the way from A to Γ: -2.05 -2.04 -2.00 -1.99 -1.91 -1.56 -1.20 -0.95 0.48 0.92 1.50 1.70 2.17 2.81 3.08 3.56
0.2 of the way from L_2 to Γ: -2.10 -2.03 -1.57 -1.42 -0.73 -0.30 -0.04 0.26 0.71 1.01 1.32 1.96 2.59 2.72 3.15 3.48
0.4 of the way from L_2 to Γ: -2.20 -2.15 -2.13 -2.00 -1.34 -0.60 0.26 1.06 1.34 1.87 2.17 2.54 2.87 3.15 3.31 3.60
0.6 of the way from L_2 to Γ: -2.21 -2.17 -2.13 -2.08 -2.00 -1.10 -0.47 0.07 1.21 1.89 2.36 2.67 2.78 3.23 3.67 3.99
0.8 of the way from L_2 to Γ: -2.19 -2.18 -2.10 -2.05 -1.99 -1.41 -1.01 -0.67 0.73 1.19 1.76 2.04 2.26 2.90 3.41 3.63
0.2 of the way from Γ to V_2: -2.19 -2.18 -2.10 -2.06 -1.99 -1.41 -1.01 -0.67 0.73 1.19 1.75 2.02 2.30 2.87 3.41 3.64
0.4 of the way from Γ to V_2: -2.21 -2.17 -2.13 -2.08 -2.00 -1.10 -0.48 0.07 1.21 1.89 2.35 2.59 2.93 3.17 3.64 3.98
0.6 of the way from Γ to V_2: -2.19 -2.15 -2.11 -2.01 -1.34 -0.60 0.26 1.06 1.34 1.87 2.17 2.54 2.88 3.16 3.31 3.55
0.8 of the way from Γ to V_2: -2.09 -2.02 -1.57 -1.42 -0.73 -0.30 -0.04 0.26 0.71 1.01 1.32 1.96 2.59 2.72 3.15 3.48
The density of states per eV and atom, smeared by 0.1 eV, against the energy in eV from the Fermi level. An orbital's share counts only what lies in the atoms' spheres. Energies with no states are left out. Columns: total, O p, Ag d, In s, In p, In d, Hg p, Hg d.
-8.0: 0.90 0.00 0.03 0.00 0.00 0.00 0.00 0.69
-7.8: 1.09 0.00 0.04 0.00 0.00 0.00 0.00 0.85
-7.6: 1.16 0.00 0.04 0.00 0.00 0.00 0.00 0.92
-7.4: 1.12 0.00 0.03 0.00 0.00 0.00 0.00 0.90
-7.2: 0.93 0.00 0.03 0.00 0.00 0.00 0.00 0.75
-7.0: 0.81 0.00 0.02 0.00 0.00 0.00 0.00 0.65
-6.8: 0.54 0.02 0.02 0.01 0.00 0.00 0.00 0.40
-6.6: 0.55 0.10 0.03 0.08 0.00 0.01 0.00 0.20
-6.4: 0.58 0.18 0.03 0.13 0.00 0.01 0.00 0.06
-6.2: 0.54 0.16 0.05 0.11 0.00 0.01 0.00 0.04
-6.0: 0.43 0.12 0.06 0.06 0.01 0.01 0.00 0.03
-5.8: 0.53 0.09 0.17 0.04 0.01 0.00 0.00 0.04
-5.6: 0.77 0.11 0.35 0.03 0.02 0.00 0.01 0.05
-5.4: 1.07 0.13 0.55 0.01 0.03 0.01 0.01 0.06
-5.2: 1.01 0.13 0.53 0.01 0.03 0.01 0.01 0.05
-5.0: 0.94 0.13 0.49 0.00 0.03 0.01 0.01 0.04
-4.8: 1.01 0.13 0.57 0.00 0.02 0.01 0.01 0.04
-4.6: 1.16 0.15 0.69 0.00 0.02 0.01 0.01 0.04
-4.4: 1.14 0.17 0.67 0.00 0.03 0.01 0.01 0.04
-4.2: 1.17 0.20 0.68 0.00 0.03 0.01 0.01 0.03
-4.0: 1.08 0.22 0.59 0.00 0.03 0.01 0.01 0.02
-3.8: 1.00 0.29 0.43 0.00 0.04 0.01 0.00 0.01
-3.6: 0.89 0.34 0.27 0.00 0.04 0.01 0.00 0.01
-3.4: 0.70 0.30 0.16 0.00 0.03 0.01 0.01 0.01
-3.2: 0.59 0.28 0.10 0.00 0.02 0.01 0.01 0.01
-3.0: 0.49 0.24 0.06 0.00 0.02 0.01 0.01 0.01
-2.8: 0.55 0.30 0.05 0.00 0.01 0.01 0.01 0.01
-2.6: 0.71 0.43 0.04 0.00 0.01 0.03 0.01 0.01
-2.4: 0.97 0.60 0.05 0.00 0.01 0.05 0.01 0.01
-2.2: 1.10 0.70 0.06 0.00 0.00 0.07 0.01 0.01
-2.0: 0.68 0.42 0.04 0.00 0.00 0.04 0.01 0.01
-1.8: 0.15 0.05 0.02 0.00 0.00 0.00 0.01 0.00
-1.6: 0.10 0.01 0.02 0.00 0.00 0.00 0.01 0.00
-1.4: 0.08 0.01 0.01 0.00 0.00 0.00 0.01 0.00
-1.2: 0.13 0.01 0.02 0.00 0.00 0.00 0.01 0.01
-1.0: 0.09 0.01 0.01 0.00 0.00 0.00 0.01 0.00
-0.8: 0.12 0.01 0.01 0.00 0.00 0.00 0.02 0.00
-0.6: 0.10 0.01 0.01 0.00 0.00 0.00 0.01 0.00
-0.4: 0.09 0.00 0.01 0.00 0.00 0.00 0.01 0.00
-0.2: 0.11 0.00 0.01 0.00 0.00 0.00 0.02 0.00
0.0: 0.10 0.00 0.01 0.00 0.00 0.00 0.02 0.00
0.2: 0.13 0.00 0.01 0.00 0.00 0.00 0.03 0.01
0.4: 0.10 0.00 0.01 0.00 0.00 0.00 0.02 0.00
0.6: 0.12 0.00 0.01 0.00 0.00 0.00 0.02 0.00
0.8: 0.13 0.00 0.01 0.00 0.00 0.00 0.02 0.01
1.0: 0.13 0.00 0.01 0.00 0.00 0.00 0.02 0.00
1.2: 0.13 0.00 0.01 0.00 0.00 0.00 0.02 0.00
1.4: 0.10 0.00 0.01 0.00 0.00 0.00 0.02 0.00
1.6: 0.15 0.01 0.01 0.01 0.00 0.00 0.03 0.01
1.8: 0.12 0.01 0.01 0.01 0.00 0.00 0.02 0.00
2.0: 0.11 0.01 0.01 0.01 0.00 0.00 0.02 0.00
2.2: 0.14 0.01 0.01 0.01 0.00 0.00 0.02 0.00
2.4: 0.12 0.01 0.01 0.01 0.00 0.00 0.02 0.00
2.6: 0.16 0.01 0.01 0.01 0.00 0.00 0.03 0.01
2.8: 0.13 0.01 0.01 0.01 0.00 0.00 0.02 0.00
3.0: 0.17 0.01 0.01 0.01 0.00 0.00 0.03 0.01
3.2: 0.14 0.01 0.01 0.01 0.00 0.00 0.02 0.00
3.4: 0.18 0.02 0.01 0.02 0.00 0.00 0.02 0.01
3.6: 0.22 0.02 0.01 0.02 0.00 0.00 0.03 0.01
3.8: 0.22 0.02 0.01 0.02 0.00 0.00 0.03 0.01
4.0: 0.23 0.02 0.01 0.02 0.00 0.00 0.03 0.01
4.2: 0.25 0.04 0.01 0.04 0.01 0.00 0.03 0.01
4.4: 0.24 0.04 0.01 0.05 0.01 0.00 0.02 0.01
4.6: 0.28 0.04 0.01 0.05 0.01 0.00 0.03 0.01
4.8: 0.33 0.05 0.01 0.08 0.01 0.00 0.03 0.01
5.0: 0.37 0.07 0.01 0.11 0.01 0.00 0.03 0.01
5.2: 0.33 0.05 0.01 0.08 0.01 0.00 0.03 0.01
5.4: 0.36 0.06 0.01 0.10 0.01 0.00 0.03 0.01
5.6: 0.34 0.05 0.01 0.08 0.02 0.00 0.03 0.01
5.8: 0.33 0.05 0.01 0.07 0.02 0.00 0.03 0.01
6.0: 0.30 0.02 0.01 0.02 0.03 0.00 0.03 0.01
6.2: 0.30 0.02 0.01 0.01 0.03 0.00 0.04 0.01
6.4: 0.28 0.02 0.01 0.01 0.03 0.00 0.03 0.01
6.6: 0.29 0.02 0.01 0.01 0.03 0.00 0.04 0.01
6.8: 0.35 0.02 0.01 0.01 0.04 0.00 0.04 0.01
7.0: 0.30 0.02 0.01 0.01 0.03 0.00 0.04 0.01
7.2: 0.34 0.02 0.01 0.01 0.03 0.00 0.05 0.01
7.4: 0.32 0.02 0.01 0.01 0.03 0.00 0.04 0.01
7.6: 0.26 0.02 0.01 0.01 0.02 0.00 0.04 0.01
7.8: 0.26 0.02 0.01 0.01 0.02 0.00 0.03 0.01
8.0: 0.28 0.03 0.01 0.01 0.03 0.00 0.04 0.01
8.2: 0.36 0.04 0.01 0.01 0.03 0.00 0.04 0.01
8.4: 0.53 0.07 0.01 0.02 0.05 0.01 0.04 0.01
8.6: 0.56 0.08 0.01 0.02 0.06 0.01 0.04 0.01
8.8: 0.46 0.05 0.01 0.01 0.05 0.01 0.04 0.01
9.0: 0.48 0.06 0.01 0.01 0.05 0.01 0.05 0.01
9.2: 0.51 0.07 0.01 0.01 0.06 0.01 0.04 0.01
9.4: 0.44 0.06 0.01 0.01 0.05 0.01 0.04 0.01
9.6: 0.42 0.04 0.01 0.01 0.04 0.01 0.04 0.01
9.8: 0.46 0.05 0.01 0.01 0.04 0.02 0.04 0.01
10.0: 0.48 0.05 0.01 0.01 0.05 0.03 0.04 0.01
10.2: 0.44 0.04 0.01 0.01 0.04 0.03 0.03 0.01
10.4: 0.38 0.03 0.01 0.00 0.03 0.02 0.03 0.01
10.6: 0.37 0.03 0.01 0.00 0.03 0.02 0.04 0.01
10.8: 0.34 0.02 0.01 0.00 0.03 0.01 0.03 0.01
11.0: 0.37 0.02 0.01 0.00 0.04 0.01 0.04 0.01
11.2: 0.43 0.02 0.01 0.00 0.05 0.01 0.04 0.01
11.4: 0.44 0.02 0.01 0.00 0.06 0.01 0.04 0.01
11.6: 0.40 0.02 0.01 0.00 0.04 0.01 0.04 0.01
11.8: 0.40 0.02 0.01 0.00 0.05 0.01 0.03 0.01
12.0: 0.46 0.02 0.01 0.00 0.09 0.01 0.03 0.01
12.2: 0.50 0.02 0.01 0.00 0.13 0.01 0.03 0.01
12.4: 0.56 0.03 0.01 0.00 0.17 0.01 0.03 0.01

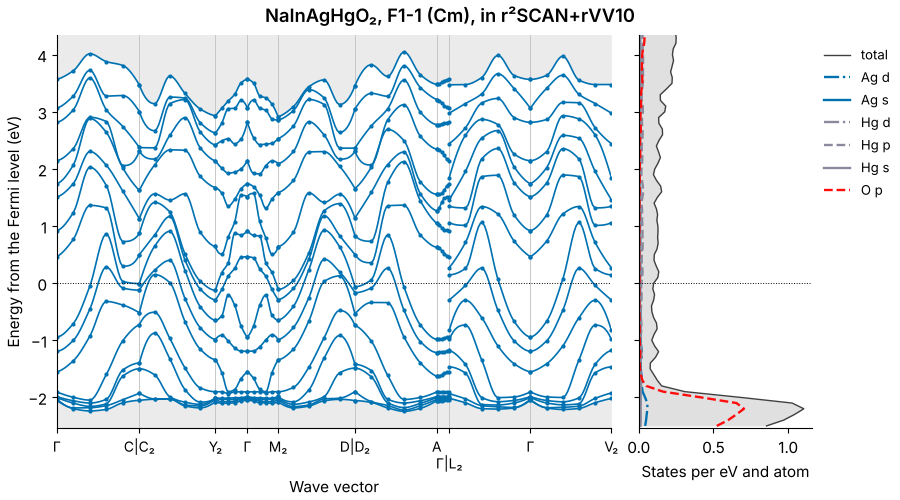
Bands and density of states of F1-1, in its cell of 36 atoms. It is a metal. Dots are calculated levels and lines join them in order of energy; only 16 bands round the Fermi level were kept, and any others lie in the grey areas.

F1-263, an ordering of polymorph F1, has 36 atoms in the cell that was calculated.
Its relaxation, from the learned potential's structure, with the volume in Å³/atom, the pressure in GPa, the largest force in eV/Å and the energy in meV/atom above the last step's:
15.309 +2.85 3.763 +58.29
15.062 +3.89 3.832 +54.61
14.958 +4.03 3.617 +47.17
14.899 +3.99 3.439 +40.53
14.842 +4.03 3.141 +34.01
15.110 +1.88 1.846 +16.31
15.150 +1.51 1.323 +10.93
15.324 +0.52 1.125 +5.91
15.436 -0.03 0.334 +2.74
15.498 -0.29 0.589 +2.38
15.534 -0.47 0.217 +0.98
15.479 -0.12 0.124 +0.47
15.479 -0.13 0.122 +0.47
15.172 +1.50 0.127 +1.88
15.467 +0.05 0.029 0.00
The relaxation didn't finish. Its last structure:
Cm; a 16.844, b 3.228, c 21.539, α 90.0, β 108.0, γ 90.0
Na 2a 0.793 0.500 0.008
Na 2a 0.122 0.500 0.266
Na 2a 0.950 0.000 0.271
Na 2a 0.958 0.000 0.008
Na 2a 0.628 0.000 0.008
Na 2a 0.980 0.000 0.752
In 2a 0.790 0.000 0.143
In 2a 0.296 0.500 0.875
In 2a 0.956 0.500 0.141
In 2a 0.964 0.500 0.880
In 2a 0.622 0.500 0.139
In 2a 0.130 0.000 0.877
Ag 2a 0.299 0.500 0.722
Ag 2a 0.835 0.500 0.627
Ag 2a 0.882 0.000 0.532
Ag 2a 0.768 0.000 0.403
Ag 2a 0.186 0.500 0.599
Ag 2a 0.919 0.500 0.431
Hg 2a 0.220 0.000 0.494
Hg 2a 0.800 0.500 0.302
Hg 2a 0.050 0.000 0.514
Hg 2a 0.005 0.500 0.632
Hg 2a 0.073 0.500 0.389
Hg 2a 0.151 0.000 0.705
O 2a 0.878 0.000 0.086
O 2a 0.209 0.500 0.935
O 2a 0.389 0.500 0.823
O 2a 0.870 0.500 0.200
O 2a 0.543 0.000 0.084
O 2a 0.374 0.000 0.934
O 2a 0.051 0.500 0.823
O 2a 0.035 0.000 0.200
O 2a 0.713 0.500 0.085
O 2a 0.042 0.000 0.937
O 2a 0.219 0.000 0.823
O 2a 0.698 0.000 0.196
Na has 3 or 6 O at 2.27–2.47 Å; In has 6 O at 2.16–2.25 Å; Ag has 0 or 1 O at 2.23 Å; Hg has 0 to 3 O at 2.44–2.89 Å; Ag–Ag contacts of 2.75 Å.
By those neighbours, the Na polyhedra share corners and edges with one another and form chains and sheets; the In polyhedra share edges with one another and form sheets; no two Ag share an anion; the Hg polyhedra share corners with one another and form isolated groups and chains. All the bonds between cations and anions together form isolated groups and sheets.

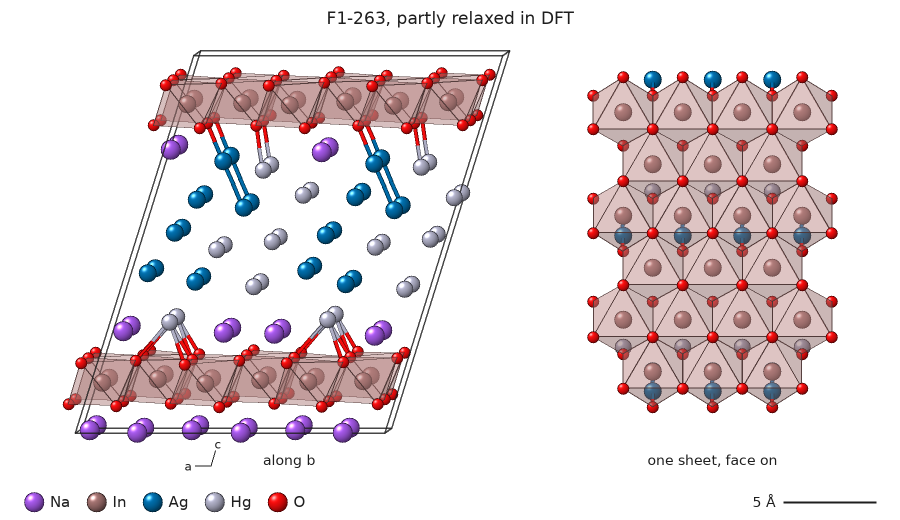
F1-263, partly relaxed in DFT, seen along b (left) and as one sheet, face on (right), with its conventional cell outlined. Polyhedra are drawn round In, and the bonds of Na are left out.

Volume 15.47 Å³/atom. Energy +7.2 meV/atom above DFT's lowest, where the learned potential had +7.3 above its own lowest of these.
On the final k-mesh, 11×4×2, the largest force is 0.139 eV/Å.
It is a metal, with 0.099 states per eV and atom at the Fermi level, whose weight in the atoms' spheres is 31% Hg p, 19% Ag d, 14% Hg s, 9% O p and 8% Ag s.
The relaxation and the bands in r²SCAN+rVV10 took 14385 s on 16 CPU cores (AMD EPYC), not counting earlier runs of it.
The density of states per eV and atom, smeared by 0.1 eV, against the energy in eV from the Fermi level. An orbital's share counts only what lies in the atoms' spheres. Energies with no states are left out. Columns: total, Hg d, Ag d, In s, O p.
-8.0: 0.87 0.67 0.03 0.00 0.00
-7.8: 1.26 0.98 0.04 0.00 0.01
-7.6: 1.19 0.95 0.04 0.01 0.01
-7.4: 1.18 0.94 0.04 0.01 0.02
-7.2: 1.10 0.86 0.03 0.01 0.02
-7.0: 0.94 0.58 0.02 0.07 0.09
-6.8: 0.71 0.29 0.02 0.10 0.13
-6.6: 0.56 0.07 0.03 0.12 0.16
-6.4: 0.39 0.04 0.03 0.08 0.11
-6.2: 0.47 0.04 0.07 0.05 0.11
-6.0: 0.56 0.04 0.17 0.03 0.11
-5.8: 0.80 0.06 0.35 0.01 0.11
-5.6: 0.89 0.05 0.42 0.01 0.13
-5.4: 0.93 0.06 0.48 0.01 0.13
-5.2: 1.01 0.05 0.53 0.01 0.14
-5.0: 0.94 0.04 0.49 0.00 0.15
-4.8: 1.00 0.04 0.53 0.00 0.17
-4.6: 1.14 0.04 0.61 0.00 0.20
-4.4: 1.39 0.04 0.74 0.00 0.28
-4.2: 1.41 0.04 0.75 0.00 0.31
-4.0: 1.21 0.03 0.62 0.00 0.28
-3.8: 0.78 0.01 0.31 0.00 0.25
-3.6: 0.67 0.01 0.18 0.00 0.28
-3.4: 0.66 0.01 0.12 0.00 0.32
-3.2: 0.70 0.01 0.06 0.00 0.39
-3.0: 0.86 0.01 0.05 0.00 0.52
-2.8: 0.79 0.01 0.04 0.00 0.48
-2.6: 0.70 0.01 0.04 0.00 0.42
-2.4: 0.65 0.01 0.05 0.00 0.38
-2.2: 0.42 0.01 0.04 0.00 0.23
-2.0: 0.12 0.00 0.02 0.00 0.03
-1.8: 0.07 0.00 0.01 0.00 0.01
-1.6: 0.11 0.00 0.02 0.00 0.01
-1.4: 0.07 0.00 0.01 0.00 0.01
-1.2: 0.06 0.00 0.01 0.00 0.00
-1.0: 0.09 0.00 0.01 0.00 0.01
-0.8: 0.11 0.00 0.02 0.00 0.01
-0.6: 0.11 0.00 0.01 0.00 0.01
-0.4: 0.10 0.00 0.01 0.00 0.00
-0.2: 0.11 0.00 0.01 0.00 0.01
0.0: 0.08 0.00 0.01 0.00 0.00
0.2: 0.15 0.01 0.01 0.00 0.01
0.4: 0.13 0.00 0.01 0.00 0.01
0.6: 0.12 0.00 0.01 0.00 0.00
0.8: 0.15 0.01 0.01 0.00 0.01
1.0: 0.13 0.00 0.01 0.00 0.01
1.2: 0.12 0.00 0.01 0.01 0.01
1.4: 0.15 0.00 0.01 0.01 0.01
1.6: 0.13 0.00 0.01 0.01 0.01
1.8: 0.14 0.00 0.01 0.01 0.01
2.0: 0.15 0.00 0.01 0.01 0.01
2.2: 0.14 0.00 0.01 0.01 0.01
2.4: 0.12 0.00 0.01 0.01 0.01
2.6: 0.19 0.01 0.01 0.01 0.01
2.8: 0.19 0.01 0.01 0.01 0.02
3.0: 0.20 0.01 0.01 0.02 0.02
3.2: 0.23 0.01 0.01 0.03 0.03
3.4: 0.19 0.01 0.01 0.02 0.02
3.6: 0.21 0.00 0.01 0.03 0.03
3.8: 0.24 0.01 0.01 0.04 0.04
4.0: 0.22 0.01 0.01 0.04 0.03
4.2: 0.30 0.01 0.01 0.07 0.05
4.4: 0.35 0.01 0.01 0.10 0.06
4.6: 0.30 0.01 0.01 0.08 0.05
4.8: 0.35 0.01 0.01 0.10 0.06
5.0: 0.31 0.01 0.01 0.08 0.05
5.2: 0.30 0.01 0.01 0.06 0.04
5.4: 0.32 0.01 0.01 0.05 0.04
5.6: 0.34 0.01 0.01 0.04 0.04
5.8: 0.29 0.01 0.01 0.02 0.02
6.0: 0.29 0.01 0.01 0.01 0.02
6.2: 0.30 0.01 0.01 0.01 0.02
6.4: 0.30 0.01 0.01 0.01 0.02
6.6: 0.28 0.01 0.01 0.01 0.02
6.8: 0.32 0.01 0.01 0.01 0.02
7.0: 0.28 0.01 0.01 0.01 0.02
7.2: 0.30 0.01 0.01 0.01 0.02
7.4: 0.30 0.01 0.01 0.01 0.02
7.6: 0.34 0.01 0.01 0.01 0.03
7.8: 0.39 0.01 0.01 0.02 0.05

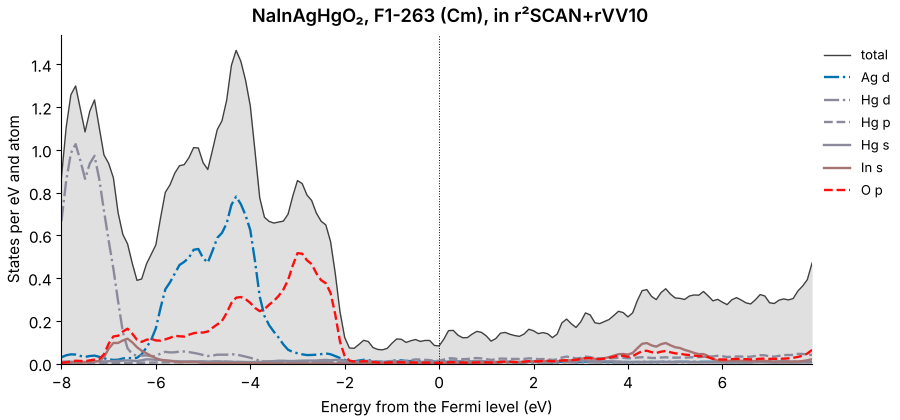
Density of states of F1-263, smeared by 0.1 eV. It is a metal. No bands along a path were calculated for this cell of 36 atoms.

F1-37, an ordering of polymorph F1, has 36 atoms in the cell that was calculated.
Its relaxation, from the learned potential's structure, with the volume in Å³/atom, the pressure in GPa, the largest force in eV/Å and the energy in meV/atom above the last step's:
15.309 +1.72 1.086 +11.56
15.005 +3.14 1.083 +12.53
15.335 +1.06 0.745 +4.67
15.340 +0.68 0.275 +0.86
15.447 -0.12 0.100 +0.46
15.433 -0.01 0.045 +0.18
15.409 +0.16 0.031 +0.06
15.335 +0.80 0.118 +0.89
15.404 +0.19 0.041 +0.03
15.404 +0.07 0.049 +0.03
15.714 -1.20 0.026 +1.23
15.391 +0.17 0.052 +0.02
15.421 +0.12 0.022 0.00
Relaxed:
Cm; a 16.911, b 3.219, c 21.386, α 90.0, β 107.5, γ 90.0
Na 2a 0.208 0.500 0.992
Na 2a 0.894 0.500 0.734
Na 2a 0.043 0.000 0.990
Na 2a 0.214 0.500 0.733
Na 2a 0.375 0.000 0.992
Na 2a 0.018 0.000 0.249
In 2a 0.214 0.000 0.860
In 2a 0.704 0.500 0.125
In 2a 0.048 0.500 0.856
In 2a 0.036 0.500 0.121
In 2a 0.381 0.500 0.861
In 2a 0.870 0.000 0.124
Ag 2a 0.772 0.000 0.500
Ag 2a 0.701 0.500 0.278
Ag 2a 0.117 0.000 0.474
Ag 2a 0.897 0.500 0.589
Ag 2a 0.845 0.000 0.288
Ag 2a 0.092 0.500 0.582
Hg 2a 0.149 0.500 0.370
Hg 2a 0.029 0.000 0.674
Hg 2a 0.957 0.000 0.497
Hg 2a 0.979 0.500 0.369
Hg 2a 0.240 0.000 0.608
Hg 2a 0.818 0.500 0.401
O 2a 0.124 0.000 0.916
O 2a 0.792 0.500 0.067
O 2a 0.610 0.500 0.179
O 2a 0.140 0.500 0.805
O 2a 0.958 0.500 0.916
O 2a 0.627 0.000 0.067
O 2a 0.949 0.500 0.178
O 2a 0.967 0.000 0.802
O 2a 0.293 0.500 0.917
O 2a 0.959 0.000 0.065
O 2a 0.780 0.000 0.179
O 2a 0.303 0.000 0.800
Na has 3 or 6 O at 2.25–2.48 Å; In has 6 O at 2.16–2.25 Å; Ag has 0 or 1 O at 2.21–2.24 Å.
By those neighbours, the Na polyhedra share corners and edges with one another and form chains and sheets; the In polyhedra share edges with one another and form sheets; no two Ag share an anion; no two Hg share an anion. All the bonds between cations and anions together form isolated groups and sheets.

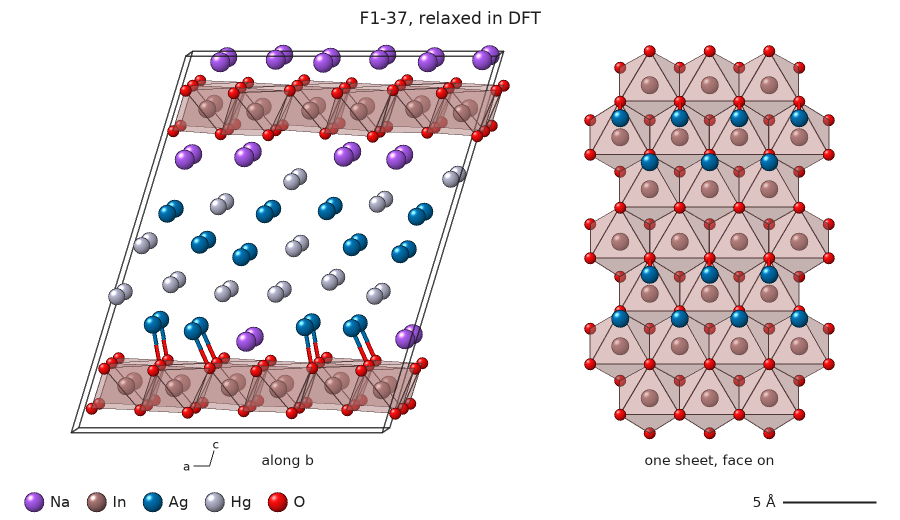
F1-37, relaxed in DFT, seen along b (left) and as one sheet, face on (right), with its conventional cell outlined. Polyhedra are drawn round In, and the bonds of Na are left out.

Volume 15.42 Å³/atom. Energy +4.7 meV/atom above DFT's lowest, where the learned potential had +2.9 above its own lowest of these.
On the final k-mesh, 11×4×2, the largest force is 0.080 eV/Å.
It is a metal, with 0.097 states per eV and atom at the Fermi level, whose weight in the atoms' spheres is 35% Hg p, 18% Ag d, 14% Hg s, 8% Hg d and 8% Ag s.
The relaxation and the bands in r²SCAN+rVV10 took 31531 s on 16 CPU cores (Intel(R) Xeon(R) Processor @ 2.80GHz), not counting earlier runs of it.
The density of states per eV and atom, smeared by 0.1 eV, against the energy in eV from the Fermi level. An orbital's share counts only what lies in the atoms' spheres. Energies with no states are left out. Columns: total, Ag d, In s, In d, O p, Hg d.
-8.0: 0.88 0.03 0.00 0.00 0.00 0.66
-7.8: 1.21 0.05 0.00 0.00 0.00 0.93
-7.6: 1.43 0.06 0.00 0.00 0.00 1.13
-7.4: 1.26 0.05 0.00 0.00 0.00 1.01
-7.2: 1.15 0.04 0.00 0.00 0.00 0.92
-7.0: 0.65 0.02 0.00 0.00 0.00 0.52
-6.8: 0.32 0.01 0.01 0.00 0.02 0.20
-6.6: 0.45 0.02 0.08 0.01 0.11 0.10
-6.4: 0.64 0.03 0.15 0.01 0.19 0.06
-6.2: 0.48 0.03 0.11 0.01 0.15 0.03
-6.0: 0.41 0.06 0.06 0.01 0.11 0.03
-5.8: 0.43 0.11 0.04 0.00 0.09 0.03
-5.6: 0.68 0.26 0.03 0.01 0.12 0.05
-5.4: 0.93 0.45 0.01 0.01 0.13 0.06
-5.2: 1.02 0.55 0.01 0.01 0.12 0.05
-5.0: 1.02 0.55 0.01 0.01 0.14 0.05
-4.8: 1.08 0.61 0.00 0.01 0.14 0.05
-4.6: 1.28 0.77 0.00 0.01 0.15 0.06
-4.4: 1.36 0.84 0.00 0.01 0.17 0.05
-4.2: 1.24 0.74 0.00 0.01 0.19 0.04
-4.0: 1.07 0.58 0.00 0.01 0.22 0.03
-3.8: 0.94 0.37 0.00 0.01 0.30 0.01
-3.6: 0.82 0.20 0.00 0.01 0.34 0.01
-3.4: 0.66 0.13 0.00 0.01 0.30 0.01
-3.2: 0.53 0.08 0.00 0.01 0.26 0.01
-3.0: 0.49 0.06 0.00 0.01 0.25 0.01
-2.8: 0.54 0.04 0.00 0.01 0.31 0.01
-2.6: 0.76 0.04 0.00 0.03 0.45 0.01
-2.4: 1.00 0.05 0.00 0.05 0.62 0.01
-2.2: 1.12 0.05 0.00 0.07 0.72 0.01
-2.0: 0.55 0.04 0.00 0.03 0.33 0.01
-1.8: 0.14 0.02 0.00 0.00 0.04 0.00
-1.6: 0.11 0.02 0.00 0.00 0.01 0.00
-1.4: 0.07 0.01 0.00 0.00 0.01 0.00
-1.2: 0.09 0.01 0.00 0.00 0.01 0.00
-1.0: 0.12 0.02 0.00 0.00 0.01 0.00
-0.8: 0.09 0.01 0.00 0.00 0.01 0.00
-0.6: 0.09 0.01 0.00 0.00 0.00 0.00
-0.4: 0.11 0.01 0.00 0.00 0.01 0.00
-0.2: 0.13 0.01 0.00 0.00 0.00 0.01
0.0: 0.08 0.01 0.00 0.00 0.00 0.00
0.2: 0.12 0.01 0.00 0.00 0.00 0.01
0.4: 0.12 0.01 0.00 0.00 0.00 0.01
0.6: 0.12 0.01 0.00 0.00 0.00 0.00
0.8: 0.11 0.01 0.00 0.00 0.00 0.00
1.0: 0.12 0.01 0.00 0.00 0.00 0.00
1.2: 0.14 0.01 0.00 0.00 0.01 0.01
1.4: 0.11 0.01 0.01 0.00 0.01 0.00
1.6: 0.12 0.01 0.01 0.00 0.01 0.00
1.8: 0.17 0.01 0.01 0.00 0.01 0.01
2.0: 0.13 0.01 0.01 0.00 0.01 0.00
2.2: 0.13 0.01 0.01 0.00 0.01 0.00
2.4: 0.10 0.01 0.01 0.00 0.01 0.00
2.6: 0.16 0.01 0.01 0.00 0.01 0.01
2.8: 0.15 0.01 0.01 0.00 0.01 0.01
3.0: 0.17 0.01 0.01 0.00 0.01 0.01
3.2: 0.16 0.01 0.02 0.00 0.02 0.00
3.4: 0.19 0.01 0.02 0.00 0.02 0.01
3.6: 0.18 0.01 0.02 0.00 0.02 0.00
3.8: 0.18 0.01 0.02 0.00 0.02 0.01
4.0: 0.26 0.01 0.03 0.00 0.03 0.01
4.2: 0.27 0.01 0.05 0.00 0.04 0.01
4.4: 0.24 0.01 0.05 0.00 0.04 0.01
4.6: 0.26 0.01 0.05 0.00 0.04 0.01
4.8: 0.33 0.01 0.09 0.00 0.06 0.01
5.0: 0.37 0.01 0.11 0.00 0.07 0.01
5.2: 0.33 0.01 0.08 0.00 0.05 0.01
5.4: 0.38 0.01 0.10 0.00 0.06 0.01
5.6: 0.31 0.01 0.07 0.00 0.05 0.01
5.8: 0.33 0.01 0.06 0.00 0.04 0.01
6.0: 0.29 0.01 0.02 0.00 0.02 0.01
6.2: 0.27 0.01 0.01 0.00 0.02 0.01
6.4: 0.29 0.01 0.01 0.00 0.02 0.01
6.6: 0.30 0.01 0.01 0.00 0.02 0.01
6.8: 0.34 0.01 0.01 0.00 0.02 0.01
7.0: 0.30 0.01 0.01 0.00 0.02 0.01
7.2: 0.31 0.01 0.01 0.00 0.02 0.01
7.4: 0.30 0.01 0.01 0.00 0.02 0.01
7.6: 0.29 0.01 0.01 0.00 0.02 0.01
7.8: 0.29 0.01 0.01 0.00 0.02 0.01
8.0: 0.27 0.01 0.01 0.00 0.03 0.01
8.2: 0.37 0.01 0.01 0.00 0.04 0.01

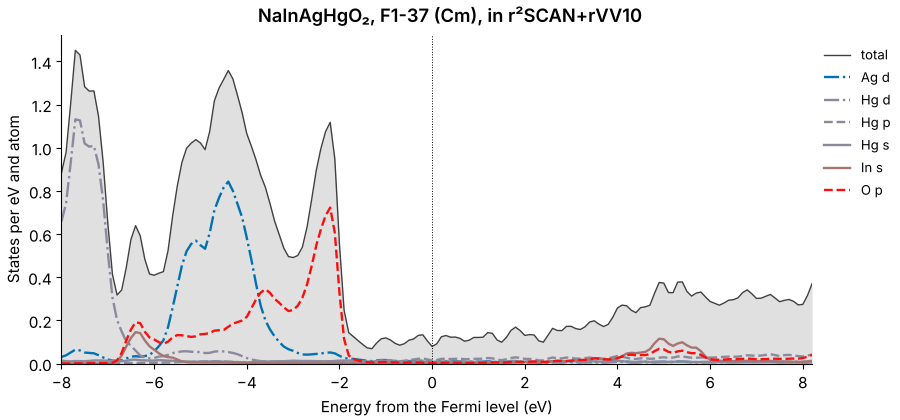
Density of states of F1-37, smeared by 0.1 eV. It is a metal. No bands along a path were calculated for this cell of 36 atoms.

F1-701, an ordering of polymorph F1, has 36 atoms in the cell that was calculated.
The relaxation didn't finish. Its last structure:
Cm; a 16.638, b 3.227, c 21.615, α 90.0, β 104.1, γ 90.0
Na 2a 0.800 0.500 0.013
Na 2a 0.282 0.500 0.759
Na 2a 0.944 0.000 0.273
Na 2a 0.972 0.000 0.014
Na 2a 0.636 0.000 0.011
Na 2a 0.994 0.000 0.759
In 2a 0.789 0.000 0.145
In 2a 0.320 0.500 0.891
In 2a 0.955 0.500 0.143
In 2a 0.984 0.500 0.885
In 2a 0.622 0.500 0.142
In 2a 0.150 0.000 0.878
Ag 2a 0.207 0.000 0.487
Ag 2a 0.119 0.500 0.279
Ag 2a 0.781 0.500 0.286
Ag 2a 0.029 0.000 0.496
Ag 2a 0.156 0.500 0.575
Ag 2a 0.906 0.500 0.404
Hg 2a 0.313 0.000 0.640
Hg 2a 0.860 0.000 0.514
Hg 2a 0.983 0.500 0.612
Hg 2a 0.752 0.000 0.386
Hg 2a 0.072 0.500 0.393
Hg 2a 0.131 0.000 0.682
O 2a 0.882 0.000 0.089
O 2a 0.222 0.500 0.940
O 2a 0.411 0.500 0.832
O 2a 0.863 0.500 0.202
O 2a 0.549 0.000 0.087
O 2a 0.393 0.000 0.946
O 2a 0.073 0.500 0.826
O 2a 0.028 0.000 0.199
O 2a 0.717 0.500 0.089
O 2a 0.059 0.000 0.940
O 2a 0.251 0.000 0.831
O 2a 0.694 0.000 0.198
Na has 3 or 6 O at 2.33–2.48 Å; In has 6 O at 2.16–2.25 Å; Ag has 0 or 3 O at 2.39–2.64 Å.
By those neighbours, the Na polyhedra share corners and edges with one another and form chains and sheets; the In polyhedra share edges with one another and form sheets; the Ag polyhedra share corners with one another and form isolated groups and chains; no two Hg share an anion. All the bonds between cations and anions together form isolated groups and sheets.
Volume 15.63 Å³/atom. Energy +13.0 meV/atom above DFT's lowest, where the learned potential had +12.7 above its own lowest of these.
On the final k-mesh, 11×4×2, the largest force is 0.092 eV/Å.
It is a metal, with 0.095 states per eV and atom at the Fermi level, whose weight in the atoms' spheres is 38% Hg p, 16% Ag d, 12% Hg s, 8% Ag s and 8% Hg d.
The relaxation and the bands in r²SCAN+rVV10 took 17682 s on 16 CPU cores (Intel(R) Xeon(R) Processor), not counting earlier runs of it.

F1-SQS, a special quasirandom structure of polymorph F1, has 36 atoms in the cell that was calculated.
The relaxation didn't finish. Its last structure:
P1; a 3.282, b 8.676, c 20.830, α 96.9, β 90.3, γ 100.8
Na 0.822 0.718 0.501
Na 0.106 0.327 0.120
Na 0.940 0.002 0.986
Na 0.002 0.088 0.367
Na 0.890 0.874 0.244
Na 0.793 0.714 0.863
In 0.602 0.328 0.983
In 0.299 0.742 0.727
In 0.116 0.366 0.848
In 0.135 0.382 0.479
In 0.446 0.006 0.117
In 0.104 0.221 0.601
Ag 0.669 0.453 0.373
Ag 0.449 0.029 0.860
Ag 0.247 0.567 0.604
Ag 0.385 0.902 0.617
Ag 0.548 0.195 0.262
Ag 0.771 0.657 0.127
Hg 0.179 0.470 0.264
Hg 0.971 0.079 0.717
Hg 0.643 0.412 0.704
Hg 0.488 0.025 0.492
Hg 0.275 0.673 0.985
Hg 0.372 0.764 0.375
O 0.042 0.211 0.924
O 0.175 0.472 0.031
O 0.990 0.090 0.183
O 0.551 0.234 0.790
O 0.361 0.847 0.928
O 0.527 0.173 0.054
O 0.434 0.960 0.311
O 0.859 0.860 0.775
O 0.672 0.476 0.901
O 0.872 0.858 0.078
O 0.686 0.486 0.190
O 0.187 0.542 0.778
Na has 0 to 6 O at 2.21–2.67 Å (uncounted ones from 2.74); In has 0 to 6 O at 2.05–2.26 Å; Ag has 0 to 4 O at 2.07–2.52 Å; Hg has 0 to 3 O at 2.01–2.50 Å.
By those neighbours, the Na polyhedra share corners and edges with one another and form isolated groups and chains; the In polyhedra share corners and edges with one another and form isolated groups and chains; the Ag polyhedra share corners with one another and form isolated groups and chains; the Hg polyhedra share corners with one another and form isolated groups and chains. All the bonds between cations and anions together form isolated groups and sheets.
Volume 16.05 Å³/atom. Energy +334.2 meV/atom above DFT's lowest, where the learned potential had +352.2 above its own lowest of these.
On the final k-mesh, 10×4×2, the largest force is 0.081 eV/Å.
It is a metal, with 0.126 states per eV and atom at the Fermi level, whose weight in the atoms' spheres is 25% O p, 14% Ag d, 13% In p, 12% Hg s and 10% Hg p.
The relaxation and the bands in r²SCAN+rVV10 took 12846 s on 16 CPU cores (AMD EPYC), not counting earlier runs of it.

S117, an ordered state, has 24 atoms in the cell that was calculated.
Its relaxation, from the learned potential's structure, with the volume in Å³/atom, the pressure in GPa, the largest force in eV/Å and the energy in meV/atom above the last step's:
15.334 +1.43 0.286 -0.13
15.468 +0.17 0.049 -2.32
15.532 -0.17 0.187 -1.47
15.518 -0.01 0.018 -2.48
15.518 +0.03 0.100 +0.38
15.517 +0.04 0.035 0.00
Relaxed:
Cm; a 41.459, b 3.224, c 5.579, α 90.0, β 92.6, γ 90.0
Na 2a 0.121 0.000 0.990
Na 2a 0.490 0.000 0.781
Na 2a 0.121 0.500 0.490
Na 2a 0.490 0.500 0.280
In 2a 0.054 0.500 0.135
In 2a 0.185 0.000 0.345
In 2a 0.054 0.000 0.635
In 2a 0.185 0.500 0.846
Ag 2a 0.316 0.500 0.189
Ag 2a 0.317 0.000 0.750
Ag 2a 0.371 0.500 0.903
Ag 2a 0.264 0.000 0.037
Hg 2a 0.367 0.000 0.410
Hg 2a 0.428 0.000 0.092
Hg 2a 0.267 0.500 0.530
Hg 2a 0.429 0.500 0.594
O 2a 0.081 0.000 0.311
O 2a 0.155 0.500 0.169
O 2a 0.210 0.000 0.021
O 2a 0.025 0.000 0.958
O 2a 0.081 0.500 0.811
O 2a 0.155 0.000 0.669
O 2a 0.211 0.500 0.521
O 2a 0.025 0.500 0.458
Na has 3 or 6 O at 2.35–2.47 Å; In has 6 O at 2.14–2.22 Å; Ag has 0 or 1 O at 2.20 Å; Hg has 0 or 1 O at 2.31 Å.
By those neighbours, the Na polyhedra share corners and edges with one another and form sheets; the In polyhedra share edges with one another and form sheets; no two Ag share an anion; no two Hg share an anion. All the bonds between cations and anions together form isolated groups and sheets.

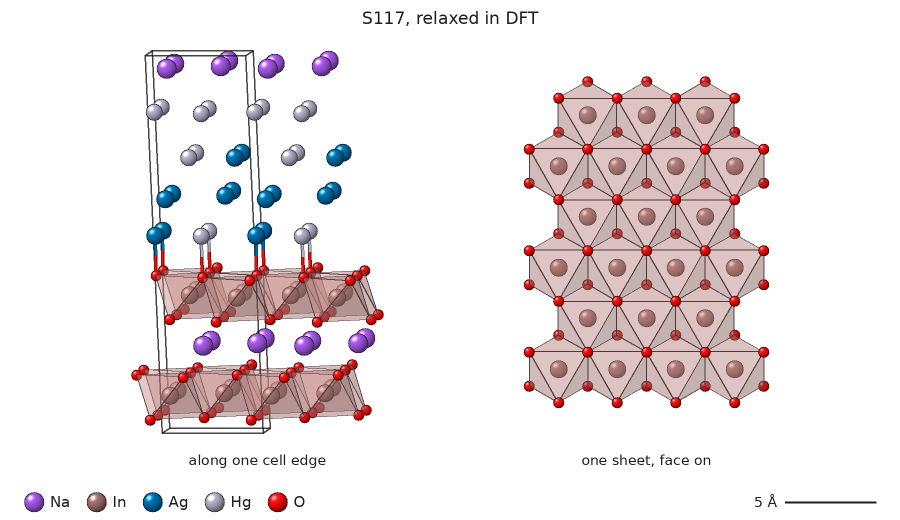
S117, relaxed in DFT, seen along one cell edge (left) and as one sheet, face on (right), with its smallest cell outlined. Polyhedra are drawn round In where four to nine neighbours enclose it, and the bonds of Na are left out.

Volume 15.52 Å³/atom. Energy +3.3 meV/atom above DFT's lowest, where the learned potential had +4.6 above its own lowest of these.
On the final k-mesh, 10×6×2, the largest force is 0.023 eV/Å.
It is a metal, with 0.108 states per eV and atom at the Fermi level, whose weight in the atoms' spheres is 31% Hg p, 20% Ag d, 14% Hg s, 8% Ag s and 7% O p.
The relaxation and the bands in r²SCAN+rVV10 took 19119 s on 16 CPU cores (AMD EPYC).
The bands nearest the Fermi level, in eV from it:
Γ: -2.43 -2.23 -2.17 -2.13 -2.10 -1.55 -1.29 -0.87 0.06 0.07 0.63 1.14 1.82 2.63 3.41 3.72
C: -2.59 -2.53 -2.16 -1.77 -1.64 -0.22 -0.07 1.94 2.09 2.47 2.66 2.90 3.39 3.48 3.90 4.09
C_2: -2.59 -2.53 -2.16 -1.77 -1.64 -0.22 -0.07 1.94 2.09 2.47 2.66 2.90 3.39 3.48 3.90 4.09
Y_2: -2.43 -2.23 -2.17 -2.13 -2.09 -1.67 -1.29 -0.86 0.06 0.30 0.62 0.88 1.82 3.00 3.12 3.71
M_2: -3.14 -3.05 -2.95 -2.31 -2.25 -2.15 -1.80 0.00 0.43 2.15 2.30 2.58 2.98 3.86 4.12 4.73
D: -2.17 -2.13 -2.07 -1.78 -1.26 -0.99 -0.86 0.03 0.13 0.30 0.58 1.56 2.23 3.29 3.77 3.79
D_2: -2.17 -2.13 -2.07 -1.78 -1.26 -0.99 -0.86 0.03 0.13 0.30 0.58 1.56 2.23 3.29 3.77 3.79
A: -3.14 -3.04 -2.95 -2.31 -2.25 -2.15 -1.80 0.01 0.44 2.05 2.23 2.76 3.11 3.68 3.96 4.88
L_2: -2.17 -2.13 -2.07 -1.78 -1.26 -0.99 -0.86 0.03 0.12 0.30 0.58 1.56 2.23 3.29 3.77 3.78
V_2: -2.59 -2.53 -2.16 -1.75 -1.65 -0.22 -0.08 1.95 2.08 2.47 2.65 2.90 3.38 3.48 3.90 4.10
0.5 of the way from Γ to C: -2.62 -2.48 -2.40 -2.20 -1.53 -0.29 -0.04 0.58 1.28 1.85 2.01 2.41 2.75 3.02 3.58 3.82
0.5 of the way from C_2 to Y_2: -2.62 -2.48 -2.40 -2.21 -1.54 -0.33 -0.07 0.55 1.26 1.91 2.01 2.32 2.61 3.03 3.75 3.96
0.5 of the way from Y_2 to Γ: -2.43 -2.23 -2.17 -2.13 -2.10 -1.61 -1.29 -0.86 0.06 0.17 0.63 1.02 1.82 2.77 3.32 3.71
0.5 of the way from Γ to M_2: -2.94 -2.70 -2.62 -2.52 -2.24 -2.14 -1.09 -0.87 0.83 1.39 1.69 1.85 2.92 3.21 3.42 3.83
0.5 of the way from M_2 to D: -3.14 -2.76 -2.69 -2.48 -2.42 -1.77 -1.01 0.96 1.41 2.86 3.13 3.30 3.73 3.85 3.98 4.52
0.5 of the way from D_2 to A: -3.14 -2.76 -2.68 -2.48 -2.41 -1.77 -1.00 0.97 1.42 2.85 3.14 3.32 3.73 3.87 3.99 4.45
0.5 of the way from A to Γ: -2.94 -2.72 -2.63 -2.52 -2.24 -2.14 -1.07 -0.86 0.76 1.42 1.74 1.86 2.85 3.18 3.41 3.93
0.5 of the way from L_2 to Γ: -3.02 -2.71 -2.42 -2.20 -2.15 -1.56 -0.07 0.34 1.97 2.18 2.63 2.78 3.23 3.67 3.94 4.10
0.5 of the way from Γ to V_2: -2.62 -2.48 -2.40 -2.21 -1.53 -0.31 -0.06 0.56 1.27 1.84 2.01 2.40 2.71 3.02 3.60 3.85
The density of states per eV and atom, smeared by 0.1 eV, against the energy in eV from the Fermi level. An orbital's share counts only what lies in the atoms' spheres. Energies with no states are left out. Columns: total, O p, Ag d, In s, In p, Hg d.
-8.0: 0.94 0.00 0.02 0.00 0.00 0.71
-7.8: 0.98 0.02 0.02 0.01 0.00 0.73
-7.6: 1.66 0.13 0.04 0.09 0.00 1.09
-7.4: 1.70 0.12 0.04 0.08 0.00 1.15
-7.2: 1.43 0.06 0.04 0.04 0.00 1.05
-7.0: 1.10 0.05 0.03 0.03 0.00 0.81
-6.8: 0.66 0.08 0.02 0.03 0.01 0.37
-6.6: 0.70 0.18 0.03 0.09 0.02 0.18
-6.4: 0.43 0.13 0.03 0.05 0.02 0.06
-6.2: 0.43 0.12 0.07 0.02 0.02 0.03
-6.0: 0.45 0.13 0.08 0.02 0.02 0.03
-5.8: 0.49 0.10 0.16 0.01 0.02 0.03
-5.6: 0.80 0.14 0.34 0.01 0.02 0.05
-5.4: 0.97 0.16 0.45 0.01 0.03 0.06
-5.2: 0.99 0.19 0.45 0.00 0.03 0.05
-5.0: 1.18 0.22 0.59 0.00 0.03 0.05
-4.8: 1.16 0.30 0.50 0.00 0.04 0.03
-4.6: 1.07 0.25 0.50 0.00 0.03 0.03
-4.4: 1.05 0.21 0.55 0.00 0.02 0.03
-4.2: 1.23 0.27 0.66 0.00 0.03 0.03
-4.0: 1.23 0.26 0.69 0.00 0.02 0.03
-3.8: 1.28 0.35 0.63 0.00 0.02 0.03
-3.6: 1.28 0.53 0.41 0.00 0.02 0.02
-3.4: 0.99 0.49 0.20 0.00 0.02 0.01
-3.2: 0.64 0.32 0.11 0.00 0.01 0.01
-3.0: 0.38 0.18 0.06 0.00 0.01 0.01
-2.8: 0.36 0.16 0.05 0.00 0.00 0.01
-2.6: 0.44 0.23 0.05 0.00 0.00 0.01
-2.4: 0.55 0.31 0.06 0.00 0.00 0.01
-2.2: 0.50 0.26 0.06 0.00 0.00 0.01
-2.0: 0.17 0.05 0.03 0.00 0.00 0.01
-1.8: 0.11 0.01 0.02 0.00 0.00 0.01
-1.6: 0.11 0.01 0.02 0.00 0.00 0.00
-1.4: 0.15 0.01 0.02 0.00 0.00 0.01
-1.2: 0.09 0.01 0.01 0.00 0.00 0.00
-1.0: 0.05 0.00 0.01 0.00 0.00 0.00
-0.8: 0.08 0.00 0.01 0.00 0.00 0.00
-0.6: 0.10 0.00 0.01 0.00 0.00 0.00
-0.4: 0.13 0.01 0.01 0.00 0.00 0.01
-0.2: 0.09 0.00 0.01 0.00 0.00 0.00
0.0: 0.10 0.00 0.01 0.00 0.00 0.00
0.2: 0.14 0.01 0.01 0.00 0.00 0.00
0.4: 0.10 0.00 0.01 0.00 0.00 0.00
0.6: 0.12 0.01 0.01 0.01 0.00 0.00
0.8: 0.14 0.01 0.01 0.01 0.00 0.00
1.0: 0.13 0.01 0.01 0.00 0.00 0.00
1.2: 0.14 0.01 0.01 0.01 0.00 0.01
1.4: 0.13 0.01 0.01 0.01 0.00 0.00
1.6: 0.19 0.01 0.01 0.01 0.00 0.01
1.8: 0.15 0.01 0.01 0.01 0.00 0.01
2.0: 0.13 0.01 0.01 0.01 0.00 0.00
2.2: 0.18 0.02 0.01 0.02 0.00 0.00
2.4: 0.18 0.02 0.01 0.02 0.00 0.00
2.6: 0.15 0.01 0.01 0.01 0.00 0.00
2.8: 0.16 0.02 0.01 0.02 0.00 0.00
3.0: 0.21 0.02 0.01 0.02 0.00 0.01
3.2: 0.21 0.03 0.01 0.03 0.00 0.01
3.4: 0.24 0.04 0.01 0.04 0.01 0.01
3.6: 0.22 0.03 0.01 0.05 0.01 0.00
3.8: 0.29 0.04 0.01 0.07 0.01 0.01
4.0: 0.31 0.05 0.01 0.08 0.01 0.01
4.2: 0.27 0.04 0.01 0.06 0.01 0.00
4.4: 0.29 0.04 0.01 0.06 0.01 0.01
4.6: 0.30 0.04 0.01 0.05 0.02 0.01
4.8: 0.27 0.03 0.01 0.05 0.02 0.01
5.0: 0.28 0.03 0.01 0.05 0.02 0.01
5.2: 0.39 0.04 0.01 0.06 0.03 0.01
5.4: 0.33 0.03 0.01 0.04 0.03 0.01
5.6: 0.33 0.04 0.01 0.05 0.03 0.01
5.8: 0.35 0.04 0.01 0.04 0.03 0.01
6.0: 0.32 0.03 0.01 0.02 0.03 0.01
6.2: 0.24 0.02 0.00 0.01 0.03 0.01
6.4: 0.27 0.02 0.01 0.01 0.03 0.01
6.6: 0.28 0.02 0.01 0.01 0.03 0.01
6.8: 0.30 0.02 0.01 0.01 0.03 0.01
7.0: 0.33 0.03 0.01 0.02 0.03 0.01
7.2: 0.33 0.04 0.01 0.01 0.03 0.01
7.4: 0.34 0.04 0.01 0.01 0.03 0.01
7.6: 0.49 0.06 0.01 0.02 0.05 0.01
7.8: 0.54 0.07 0.01 0.02 0.05 0.01

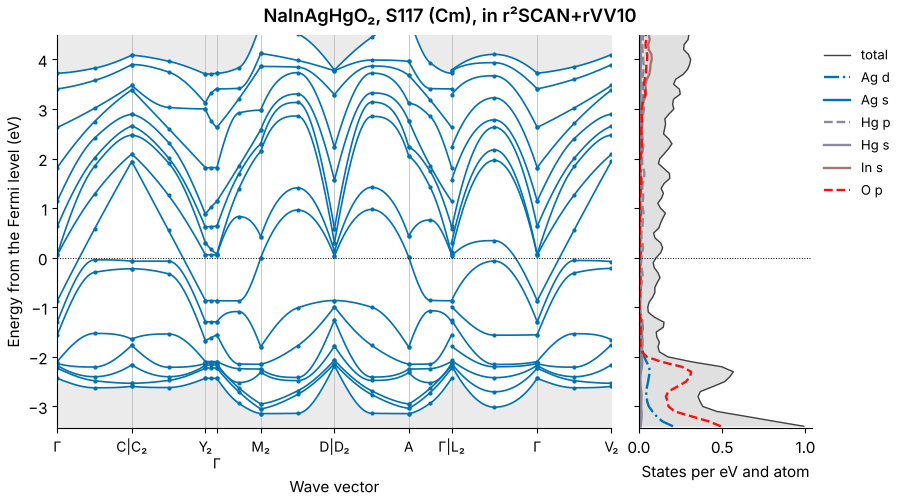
Bands and density of states of S117, in its cell of 24 atoms. It is a metal. Dots are calculated levels and lines join them in order of energy; only 16 bands round the Fermi level were kept, and any others lie in the grey areas.

S1286, an ordered state, has 24 atoms in the cell that was calculated.
Relaxed:
P21; a 3.213, b 5.712, c 20.101, α 90.0, β 94.5, γ 90.0
Na 2a 0.749 0.648 0.500
Na 2a 0.379 0.800 0.766
In 2a 0.816 0.981 0.635
In 2a 0.317 0.479 0.638
Ag 2a 0.499 0.787 0.997
Ag 2a 0.596 0.794 0.202
Hg 2a 0.949 0.037 0.895
Hg 2a 0.948 0.541 0.893
O 2a 0.844 0.654 0.694
O 2a 0.655 0.641 0.306
O 2a 0.211 0.815 0.420
O 2a 0.288 0.813 0.578
Na has 3 or 6 O at 2.31–2.48 Å; In has 6 O at 2.18–2.25 Å; Ag has 0 or 1 O at 2.28 Å.
By those neighbours, the Na polyhedra share corners and edges with one another and form chains and sheets; the In polyhedra share edges with one another and form sheets; no two Ag share an anion; no two Hg share an anion. All the bonds between cations and anions together form isolated groups and sheets.
Volume 15.32 Å³/atom. Energy +22.4 meV/atom above DFT's lowest, where the learned potential had +14.2 above its own lowest of these.
On the final k-mesh, 10×6×2, the largest force is 0.065 eV/Å.
It is a metal, with 0.123 states per eV and atom at the Fermi level, whose weight in the atoms' spheres is 33% Hg p, 19% Ag d, 14% Hg s, 9% Hg d and 8% O p.
The relaxation and the bands in r²SCAN+rVV10 took 4887 s on 16 CPU cores (AMD EPYC), not counting earlier runs of it.

S153, an ordered state, has 36 atoms in the cell that was calculated.
Its relaxation, from the learned potential's structure, with the volume in Å³/atom, the pressure in GPa, the largest force in eV/Å and the energy in meV/atom above the last step's:
15.306 +1.59 0.271 +2.17
15.474 +0.11 0.044 +0.07
15.510 -0.01 0.080 +0.25
15.512 -0.04 0.025 0.00
The relaxation didn't finish. Its last structure:
P1; a 5.577, b 5.583, c 20.788, α 84.8, β 87.3, γ 60.0
Na 0.001 0.998 0.996
Na 0.332 0.910 0.258
Na 0.667 0.665 0.996
Na 0.999 0.578 0.258
Na 0.334 0.331 0.996
Na 0.665 0.246 0.258
In 0.000 0.288 0.129
In 0.666 0.375 0.868
In 0.667 0.954 0.129
In 0.334 0.042 0.867
In 0.333 0.621 0.129
In 0.001 0.707 0.867
Ag 0.305 0.807 0.602
Ag 0.334 0.148 0.495
Ag 0.040 0.464 0.601
Ag 0.982 0.851 0.495
Ag 0.648 0.121 0.602
Ag 0.345 0.429 0.708
Hg 0.671 0.497 0.502
Hg 0.984 0.112 0.704
Hg 0.002 0.202 0.380
Hg 0.667 0.748 0.704
Hg 0.666 0.873 0.380
Hg 0.327 0.536 0.383
O 0.334 0.972 0.075
O 0.333 0.689 0.926
O 0.000 0.059 0.815
O 0.666 0.601 0.188
O 0.001 0.639 0.075
O 0.000 0.355 0.926
O 0.667 0.725 0.815
O 0.333 0.268 0.188
O 0.668 0.306 0.075
O 0.667 0.021 0.926
O 0.334 0.392 0.815
O 0.000 0.935 0.188
Na has 3 or 6 O at 2.35–2.48 Å; In has 6 O at 2.15–2.23 Å; Ag has 0 or 1 O at 2.22 Å; Hg has 0 or 1 O at 2.30 Å.
By those neighbours, the Na polyhedra share corners and edges with one another and form sheets; the In polyhedra share edges with one another and form sheets; no two Ag share an anion; no two Hg share an anion. All the bonds between cations and anions together form isolated groups and sheets.

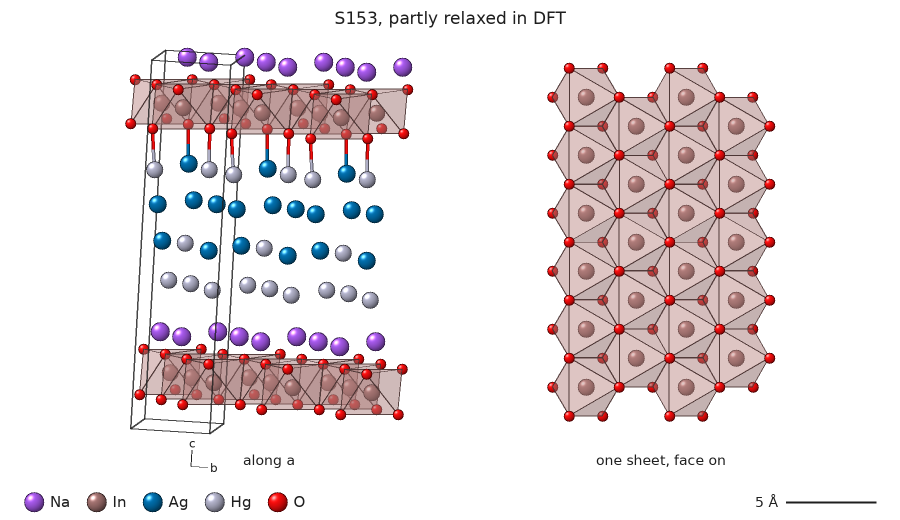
S153, partly relaxed in DFT, seen along a (left) and as one sheet, face on (right), with its conventional cell outlined. Polyhedra are drawn round In, and the bonds of Na are left out.

Volume 15.51 Å³/atom. Energy +5.1 meV/atom above DFT's lowest, where the learned potential had +5.1 above its own lowest of these.
On the final k-mesh, 7×7×2, the largest force is 0.102 eV/Å.
It is a metal, with 0.126 states per eV and atom at the Fermi level, whose weight in the atoms' spheres is 28% Hg p, 20% Ag d, 16% Hg s, 8% O p and 8% Ag s.
The relaxation and the bands in r²SCAN+rVV10 took 13983 s on 16 CPU cores (AMD EPYC), not counting earlier runs of it.
The density of states per eV and atom, smeared by 0.1 eV, against the energy in eV from the Fermi level. An orbital's share counts only what lies in the atoms' spheres. Energies with no states are left out. Columns: total, O p, Ag d, In s, Hg p, Hg d.
-8.0: 0.95 0.00 0.02 0.00 0.00 0.72
-7.8: 1.20 0.01 0.03 0.01 0.00 0.91
-7.6: 1.44 0.09 0.04 0.05 0.00 0.98
-7.4: 1.82 0.15 0.05 0.11 0.00 1.15
-7.2: 1.54 0.07 0.04 0.05 0.00 1.11
-7.0: 1.04 0.05 0.02 0.03 0.00 0.77
-6.8: 0.63 0.06 0.01 0.03 0.00 0.40
-6.6: 0.54 0.12 0.02 0.05 0.00 0.18
-6.4: 0.47 0.15 0.03 0.07 0.00 0.07
-6.2: 0.40 0.13 0.04 0.03 0.00 0.04
-6.0: 0.54 0.12 0.11 0.03 0.01 0.05
-5.8: 0.55 0.11 0.16 0.01 0.01 0.04
-5.6: 0.72 0.14 0.28 0.01 0.00 0.04
-5.4: 0.85 0.12 0.42 0.01 0.01 0.05
-5.2: 0.99 0.19 0.45 0.00 0.01 0.05
-5.0: 1.07 0.22 0.50 0.00 0.01 0.05
-4.8: 1.25 0.27 0.59 0.01 0.01 0.05
-4.6: 1.21 0.27 0.58 0.00 0.01 0.04
-4.4: 1.10 0.22 0.58 0.00 0.01 0.03
-4.2: 1.18 0.24 0.64 0.00 0.01 0.03
-4.0: 1.28 0.28 0.72 0.00 0.01 0.03
-3.8: 1.25 0.30 0.66 0.00 0.01 0.03
-3.6: 1.26 0.50 0.42 0.00 0.01 0.02
-3.4: 1.04 0.52 0.22 0.00 0.01 0.01
-3.2: 0.70 0.38 0.09 0.00 0.01 0.01
-3.0: 0.45 0.21 0.06 0.00 0.01 0.01
-2.8: 0.35 0.17 0.04 0.00 0.01 0.01
-2.6: 0.45 0.23 0.04 0.00 0.01 0.01
-2.4: 0.53 0.30 0.05 0.00 0.01 0.01
-2.2: 0.46 0.27 0.04 0.00 0.00 0.01
-2.0: 0.20 0.06 0.03 0.00 0.01 0.01
-1.8: 0.13 0.02 0.02 0.00 0.01 0.01
-1.6: 0.10 0.01 0.01 0.00 0.01 0.00
-1.4: 0.11 0.01 0.02 0.00 0.01 0.00
-1.2: 0.09 0.01 0.01 0.00 0.01 0.00
-1.0: 0.09 0.01 0.01 0.00 0.01 0.00
-0.8: 0.14 0.01 0.02 0.00 0.02 0.01
-0.6: 0.09 0.01 0.01 0.00 0.01 0.00
-0.4: 0.05 0.00 0.00 0.00 0.01 0.00
-0.2: 0.12 0.01 0.01 0.00 0.02 0.00
0.0: 0.14 0.01 0.01 0.00 0.02 0.01
0.2: 0.08 0.00 0.01 0.00 0.01 0.00
0.4: 0.14 0.00 0.01 0.00 0.03 0.01
0.6: 0.15 0.01 0.01 0.00 0.03 0.01
0.8: 0.09 0.00 0.01 0.00 0.02 0.00
1.0: 0.11 0.01 0.01 0.01 0.02 0.00
1.2: 0.16 0.01 0.01 0.01 0.03 0.01
1.4: 0.16 0.01 0.01 0.01 0.02 0.00
1.6: 0.11 0.01 0.01 0.00 0.02 0.00
1.8: 0.17 0.01 0.01 0.01 0.02 0.01
2.0: 0.16 0.01 0.01 0.01 0.02 0.00
2.2: 0.16 0.01 0.01 0.01 0.02 0.00
2.4: 0.19 0.01 0.01 0.01 0.03 0.01
2.6: 0.19 0.02 0.01 0.02 0.03 0.01
2.8: 0.17 0.02 0.01 0.02 0.02 0.00
3.0: 0.10 0.01 0.00 0.01 0.01 0.00
3.2: 0.21 0.03 0.01 0.03 0.03 0.01
3.4: 0.25 0.03 0.01 0.03 0.03 0.01
3.6: 0.28 0.04 0.01 0.05 0.03 0.01
3.8: 0.30 0.05 0.01 0.07 0.03 0.01
4.0: 0.26 0.04 0.01 0.07 0.02 0.01
4.2: 0.27 0.05 0.01 0.08 0.02 0.00
4.4: 0.21 0.03 0.00 0.05 0.02 0.00
4.6: 0.36 0.04 0.01 0.06 0.04 0.01
4.8: 0.27 0.03 0.01 0.04 0.03 0.01
5.0: 0.29 0.04 0.01 0.06 0.02 0.01
5.2: 0.34 0.04 0.01 0.05 0.03 0.01
5.4: 0.34 0.04 0.01 0.06 0.03 0.01
5.6: 0.34 0.03 0.01 0.04 0.03 0.01
5.8: 0.36 0.04 0.01 0.05 0.03 0.01
6.0: 0.29 0.03 0.01 0.02 0.02 0.01
6.2: 0.28 0.02 0.01 0.01 0.03 0.01
6.4: 0.26 0.02 0.01 0.01 0.03 0.01
6.6: 0.35 0.02 0.01 0.01 0.04 0.01
6.8: 0.26 0.02 0.01 0.01 0.03 0.01
7.0: 0.35 0.03 0.01 0.02 0.04 0.01
7.2: 0.32 0.03 0.01 0.01 0.03 0.01
7.4: 0.29 0.03 0.01 0.01 0.03 0.01
7.6: 0.35 0.04 0.01 0.01 0.03 0.01
7.8: 0.47 0.06 0.01 0.02 0.04 0.01
8.0: 0.45 0.04 0.01 0.01 0.05 0.01
8.2: 0.37 0.03 0.01 0.01 0.05 0.01

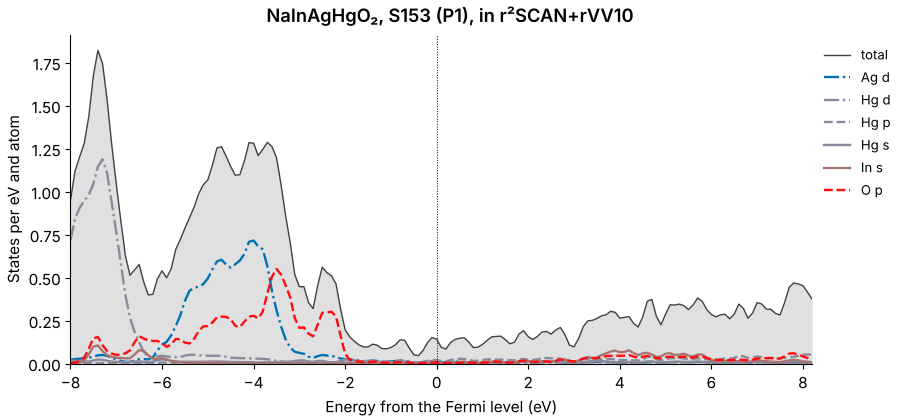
Density of states of S153, smeared by 0.1 eV. It is a metal. No bands along a path were calculated for this cell of 36 atoms.

S166, an ordered state, has 24 atoms in the cell that was calculated.
Its relaxation, from the learned potential's structure, with the volume in Å³/atom, the pressure in GPa, the largest force in eV/Å and the energy in meV/atom above the last step's:
15.331 +1.49 0.285 +2.08
15.471 +0.17 0.058 -0.14
15.533 -0.19 0.161 +0.60
15.516 -0.05 0.027 -0.29
15.516 -0.04 0.113 +0.38
15.517 +0.07 0.020 0.00
Relaxed:
P1; a 3.219, b 5.583, c 20.722, α 90.0, β 90.0, γ 90.0
Na 0.147 0.002 0.993
Na 0.149 0.337 0.731
Na 0.648 0.502 0.993
Na 0.649 0.836 0.731
In 0.649 0.169 0.860
In 0.148 0.335 0.121
In 0.149 0.669 0.860
In 0.647 0.836 0.121
Ag 0.150 0.698 0.385
Ag 0.650 0.830 0.494
Ag 0.650 0.136 0.384
Ag 0.149 0.003 0.279
Hg 0.150 0.672 0.609
Hg 0.149 0.344 0.486
Hg 0.649 0.492 0.285
Hg 0.650 0.167 0.609
O 0.149 0.335 0.915
O 0.647 0.169 0.063
O 0.147 0.002 0.173
O 0.149 0.003 0.801
O 0.649 0.835 0.915
O 0.147 0.669 0.063
O 0.647 0.502 0.173
O 0.649 0.502 0.801
Na has 3 or 6 O at 2.35–2.47 Å; In has 6 O at 2.14–2.23 Å; Ag has 0 or 1 O at 2.19 Å; Hg has 0 or 1 O at 2.31 Å.
By those neighbours, the Na polyhedra share corners and edges with one another and form sheets; the In polyhedra share edges with one another and form sheets; no two Ag share an anion; no two Hg share an anion. All the bonds between cations and anions together form isolated groups and sheets.

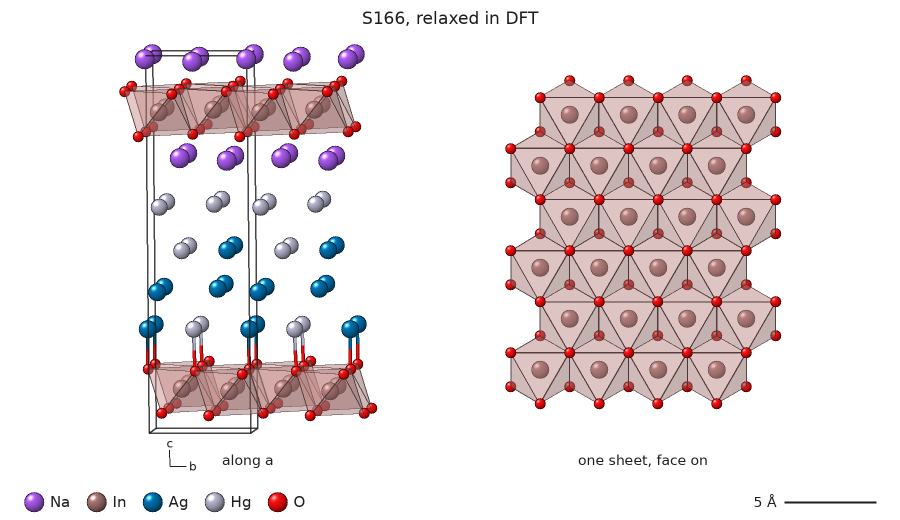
S166, relaxed in DFT, seen along a (left) and as one sheet, face on (right), with its conventional cell outlined. Polyhedra are drawn round In, and the bonds of Na are left out.

Volume 15.52 Å³/atom. Energy +4.3 meV/atom above DFT's lowest, where the learned potential had +5.2 above its own lowest of these.
On the final k-mesh, 10×6×2, the largest force is 0.027 eV/Å.
It is a metal, with 0.110 states per eV and atom at the Fermi level, whose weight in the atoms' spheres is 32% Hg p, 19% Ag d, 15% Hg s, 8% Ag s and 7% O p.
The relaxation and the bands in r²SCAN+rVV10 took 18363 s on 16 CPU cores (Intel(R) Xeon(R) Processor).
The bands nearest the Fermi level, in eV from it:
Γ: -2.21 -2.17 -2.12 -2.09 -1.55 -1.38 -0.66 -0.08 0.06 0.45 1.15 2.29 2.64 3.46 3.52 3.79
X: -2.53 -2.14 -1.74 -1.63 -0.19 -0.06 1.90 2.05 2.56 2.58 2.90 3.40 3.86 3.91 4.13 4.14
Y: -2.21 -2.17 -2.12 -2.09 -1.66 -1.38 -0.65 -0.08 0.29 0.45 0.89 2.28 3.01 3.16 3.48 3.78
Z: -3.04 -2.95 -2.29 -2.23 -2.14 -1.82 0.04 0.41 2.06 2.24 2.76 3.15 3.66 3.94 4.95 5.09
R: -2.12 -2.12 -1.76 -1.25 -0.93 -0.66 -0.02 0.04 0.20 0.34 2.32 2.40 3.43 3.48 3.78 3.78
T: -3.05 -2.94 -2.29 -2.23 -2.14 -1.82 0.03 0.41 2.13 2.29 2.60 2.99 3.88 4.20 4.65 4.80
U: -2.12 -2.12 -1.77 -1.25 -0.93 -0.66 -0.02 0.04 0.20 0.34 2.33 2.40 3.43 3.48 3.79 3.79
V: -2.53 -2.14 -1.74 -1.63 -0.19 -0.06 1.90 2.05 2.56 2.58 2.90 3.40 3.85 3.91 4.13 4.14
0.5 of the way from Γ to X: -2.47 -2.39 -2.20 -1.54 -0.35 -0.04 0.88 0.97 1.82 1.96 2.40 2.72 3.32 3.62 4.02 4.42
0.5 of the way from Y to Γ: -2.21 -2.17 -2.12 -2.09 -1.60 -1.38 -0.66 -0.08 0.16 0.45 1.03 2.29 2.78 3.37 3.49 3.79
0.5 of the way from Γ to Z: -2.71 -2.62 -2.52 -2.23 -2.13 -1.10 -0.84 0.77 1.40 1.75 1.89 2.85 3.27 3.44 3.95 4.22
0.5 of the way from R to Γ: -2.70 -2.41 -2.19 -2.13 -1.56 -0.06 0.35 1.91 2.23 2.63 2.80 3.26 3.71 4.04 4.15 4.63
0.5 of the way from Γ to T: -2.70 -2.62 -2.52 -2.23 -2.13 -1.10 -0.86 0.83 1.38 1.67 1.89 2.92 3.29 3.49 3.87 4.12
0.5 of the way from U to Γ: -2.70 -2.41 -2.19 -2.13 -1.56 -0.06 0.35 1.90 2.19 2.65 2.86 3.27 3.67 4.00 4.14 4.63
0.5 of the way from Γ to V: -2.47 -2.39 -2.19 -1.54 -0.36 -0.04 0.88 0.97 1.85 1.97 2.39 2.63 3.32 3.74 4.02 4.42
The density of states per eV and atom, smeared by 0.1 eV, against the energy in eV from the Fermi level. An orbital's share counts only what lies in the atoms' spheres. Energies with no states are left out. Columns: total, O p, Ag d, In s, In p, Hg d.
-8.0: 0.94 0.00 0.02 0.00 0.00 0.71
-7.8: 1.00 0.02 0.02 0.01 0.00 0.76
-7.6: 1.67 0.13 0.04 0.09 0.00 1.10
-7.4: 1.68 0.12 0.04 0.08 0.00 1.13
-7.2: 1.40 0.06 0.04 0.04 0.00 1.02
-7.0: 1.08 0.05 0.02 0.03 0.00 0.78
-6.8: 0.71 0.07 0.02 0.03 0.01 0.41
-6.6: 0.71 0.18 0.03 0.09 0.02 0.19
-6.4: 0.43 0.13 0.03 0.05 0.02 0.06
-6.2: 0.43 0.12 0.06 0.02 0.02 0.03
-6.0: 0.45 0.13 0.08 0.02 0.02 0.03
-5.8: 0.48 0.10 0.16 0.01 0.02 0.03
-5.6: 0.79 0.14 0.33 0.01 0.03 0.05
-5.4: 0.96 0.16 0.45 0.01 0.03 0.05
-5.2: 0.98 0.19 0.45 0.00 0.03 0.05
-5.0: 1.18 0.22 0.59 0.00 0.03 0.05
-4.8: 1.17 0.30 0.50 0.00 0.04 0.03
-4.6: 1.08 0.25 0.52 0.00 0.03 0.03
-4.4: 1.01 0.21 0.52 0.00 0.02 0.03
-4.2: 1.19 0.27 0.62 0.00 0.03 0.03
-4.0: 1.21 0.26 0.66 0.00 0.02 0.03
-3.8: 1.32 0.35 0.67 0.00 0.02 0.03
-3.6: 1.31 0.53 0.44 0.00 0.02 0.02
-3.4: 1.01 0.49 0.22 0.00 0.02 0.01
-3.2: 0.65 0.32 0.11 0.00 0.01 0.01
-3.0: 0.38 0.18 0.06 0.00 0.01 0.01
-2.8: 0.36 0.16 0.05 0.00 0.00 0.01
-2.6: 0.44 0.23 0.05 0.00 0.00 0.01
-2.4: 0.54 0.30 0.06 0.00 0.00 0.01
-2.2: 0.52 0.27 0.06 0.00 0.00 0.01
-2.0: 0.17 0.05 0.03 0.00 0.00 0.01
-1.8: 0.12 0.01 0.02 0.00 0.00 0.01
-1.6: 0.11 0.01 0.02 0.00 0.00 0.00
-1.4: 0.15 0.01 0.02 0.00 0.00 0.01
-1.2: 0.09 0.01 0.01 0.00 0.00 0.00
-1.0: 0.04 0.00 0.00 0.00 0.00 0.00
-0.8: 0.07 0.00 0.01 0.00 0.00 0.00
-0.6: 0.10 0.00 0.01 0.00 0.00 0.00
-0.4: 0.13 0.01 0.01 0.00 0.00 0.01
-0.2: 0.10 0.00 0.01 0.00 0.00 0.00
0.0: 0.11 0.00 0.01 0.00 0.00 0.00
0.2: 0.11 0.00 0.01 0.00 0.00 0.00
0.4: 0.14 0.01 0.01 0.00 0.00 0.01
0.6: 0.15 0.01 0.01 0.01 0.00 0.01
0.8: 0.13 0.01 0.01 0.01 0.00 0.00
1.0: 0.10 0.01 0.01 0.00 0.00 0.00
1.2: 0.12 0.01 0.01 0.01 0.00 0.00
1.4: 0.17 0.01 0.01 0.01 0.00 0.01
1.6: 0.17 0.01 0.01 0.01 0.00 0.00
1.8: 0.13 0.01 0.01 0.01 0.00 0.00
2.0: 0.10 0.01 0.01 0.01 0.00 0.00
2.2: 0.13 0.01 0.01 0.02 0.00 0.00
2.4: 0.19 0.02 0.01 0.02 0.00 0.00
2.6: 0.16 0.01 0.01 0.01 0.00 0.00
2.8: 0.18 0.02 0.01 0.02 0.00 0.01
3.0: 0.19 0.02 0.01 0.02 0.00 0.01
3.2: 0.24 0.03 0.01 0.03 0.00 0.01
3.4: 0.24 0.03 0.01 0.04 0.01 0.01
3.6: 0.27 0.04 0.01 0.05 0.01 0.01
3.8: 0.28 0.04 0.01 0.07 0.01 0.01
4.0: 0.31 0.05 0.01 0.08 0.01 0.01
4.2: 0.32 0.04 0.01 0.06 0.01 0.01
4.4: 0.27 0.04 0.01 0.06 0.01 0.00
4.6: 0.33 0.04 0.01 0.06 0.02 0.01
4.8: 0.33 0.04 0.01 0.05 0.02 0.01
5.0: 0.28 0.03 0.01 0.04 0.02 0.01
5.2: 0.32 0.04 0.01 0.06 0.02 0.01
5.4: 0.35 0.04 0.01 0.05 0.03 0.01
5.6: 0.28 0.04 0.01 0.05 0.02 0.01
5.8: 0.28 0.03 0.01 0.04 0.02 0.01
6.0: 0.25 0.02 0.01 0.02 0.02 0.01
6.2: 0.29 0.02 0.01 0.02 0.03 0.01
6.4: 0.31 0.02 0.01 0.02 0.03 0.01
6.6: 0.31 0.02 0.01 0.01 0.03 0.01
6.8: 0.32 0.03 0.01 0.01 0.03 0.01
7.0: 0.30 0.03 0.01 0.01 0.03 0.01
7.2: 0.33 0.04 0.01 0.01 0.03 0.01
7.4: 0.40 0.05 0.01 0.01 0.04 0.01
7.6: 0.48 0.06 0.01 0.02 0.05 0.01

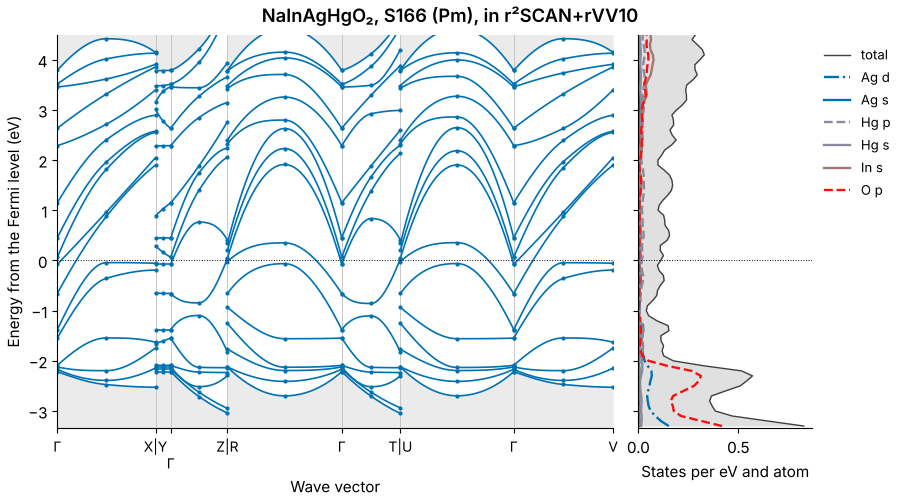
Bands and density of states of S166, in its cell of 24 atoms. It is a metal. Dots are calculated levels and lines join them in order of energy; only 16 bands round the Fermi level were kept, and any others lie in the grey areas.

S169, an ordered state, has 48 atoms in the cell that was calculated.
Its relaxation, from the learned potential's structure, with the volume in Å³/atom, the pressure in GPa, the largest force in eV/Å and the energy in meV/atom above the last step's:
15.343 +1.41 0.270 +1.16
15.457 +0.13 0.123 -0.80
15.565 -0.51 0.386 +3.02
15.535 -0.20 0.150 -0.57
15.551 -0.27 0.179 0.00
The relaxation didn't finish. Its last structure:
P1; a 3.227, b 5.587, c 41.184, α 91.0, β 92.1, γ 90.0
Na 0.479 0.052 0.503
Na 0.045 0.241 0.634
Na 0.978 0.552 0.503
Na 0.544 0.741 0.634
Na 0.233 0.967 0.005
Na 0.797 0.159 0.136
Na 0.733 0.467 0.005
Na 0.297 0.659 0.136
In 0.016 0.899 0.569
In 0.201 0.623 0.940
In 0.516 0.399 0.569
In 0.701 0.123 0.940
In 0.766 0.818 0.071
In 0.445 0.708 0.439
In 0.266 0.318 0.071
In 0.944 0.208 0.438
Ag 0.632 0.805 0.807
Ag 0.132 0.243 0.807
Ag 0.606 0.110 0.753
Ag 0.157 0.941 0.861
Ag 0.885 0.888 0.306
Ag 0.385 0.323 0.307
Ag 0.359 0.012 0.252
Ag 0.410 0.020 0.359
Hg 0.106 0.587 0.756
Hg 0.076 0.919 0.697
Hg 0.657 0.457 0.858
Hg 0.572 0.422 0.693
Hg 0.861 0.526 0.256
Hg 0.829 0.839 0.196
Hg 0.909 0.544 0.357
Hg 0.328 0.339 0.196
O 0.503 0.729 0.542
O 0.715 0.793 0.970
O 0.189 0.953 0.914
O 0.529 0.069 0.599
O 0.005 0.229 0.542
O 0.215 0.293 0.970
O 0.689 0.453 0.914
O 0.029 0.570 0.599
O 0.253 0.649 0.044
O 0.958 0.878 0.468
O 0.432 0.038 0.413
O 0.280 0.989 0.101
O 0.754 0.149 0.044
O 0.456 0.378 0.468
O 0.932 0.538 0.413
O 0.780 0.488 0.101
Na has 3 or 6 O at 2.34–2.49 Å; In has 6 O at 2.14–2.23 Å; Ag has 0 or 1 O at 2.20–2.21 Å; Hg has 0 or 1 O at 2.30–2.32 Å.
By those neighbours, the Na polyhedra share corners and edges with one another and form sheets; the In polyhedra share edges with one another and form sheets; no two Ag share an anion; no two Hg share an anion. All the bonds between cations and anions together form isolated groups and sheets.

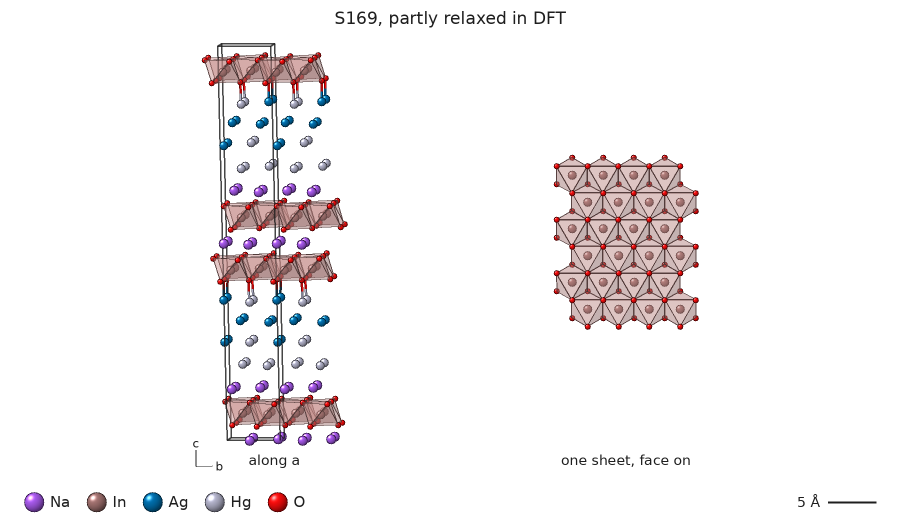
S169, partly relaxed in DFT, seen along a (left) and as one sheet, face on (right), with its conventional cell outlined. Polyhedra are drawn round In, and the bonds of Na are left out.

Volume 15.46 Å³/atom. Energy +1.8 meV/atom above DFT's lowest, where the learned potential had +5.2 above its own lowest of these.
On the final k-mesh, 7×4×1, the largest force is 0.100 eV/Å.
It is a metal, with 0.089 states per eV and atom at the Fermi level, whose weight in the atoms' spheres is 33% Hg p, 20% Ag d, 13% Hg s, 9% Ag s and 7% Hg d.
The relaxation and the bands in r²SCAN+rVV10 took 12304 s on 60 CPU cores (AMD EPYC), not counting earlier runs of it.
The density of states per eV and atom, smeared by 0.1 eV, against the energy in eV from the Fermi level. An orbital's share counts only what lies in the atoms' spheres. Energies with no states are left out. Columns: total, O p, Ag d, In s, In p, Hg d.
-8.0: 0.95 0.00 0.02 0.00 0.00 0.71
-7.8: 0.89 0.01 0.02 0.00 0.00 0.68
-7.6: 1.46 0.10 0.03 0.07 0.00 0.99
-7.4: 1.75 0.14 0.04 0.10 0.00 1.16
-7.2: 1.40 0.06 0.04 0.04 0.00 1.03
-7.0: 1.15 0.05 0.03 0.04 0.00 0.83
-6.8: 0.80 0.06 0.02 0.03 0.01 0.52
-6.6: 0.71 0.15 0.02 0.07 0.01 0.25
-6.4: 0.50 0.16 0.03 0.07 0.02 0.09
-6.2: 0.42 0.12 0.05 0.03 0.02 0.03
-6.0: 0.46 0.13 0.08 0.02 0.02 0.03
-5.8: 0.44 0.10 0.14 0.01 0.02 0.02
-5.6: 0.72 0.12 0.30 0.01 0.02 0.05
-5.4: 0.92 0.17 0.40 0.01 0.03 0.05
-5.2: 1.00 0.17 0.47 0.00 0.03 0.05
-5.0: 1.17 0.23 0.56 0.00 0.03 0.05
-4.8: 1.11 0.25 0.51 0.00 0.03 0.04
-4.6: 1.05 0.26 0.47 0.00 0.03 0.03
-4.4: 1.13 0.28 0.53 0.00 0.03 0.03
-4.2: 1.10 0.21 0.60 0.00 0.02 0.03
-4.0: 1.21 0.26 0.66 0.00 0.02 0.03
-3.8: 1.29 0.32 0.67 0.00 0.02 0.03
-3.6: 1.35 0.51 0.49 0.00 0.02 0.02
-3.4: 1.11 0.49 0.30 0.00 0.02 0.01
-3.2: 0.75 0.39 0.15 0.00 0.01 0.01
-3.0: 0.37 0.17 0.06 0.00 0.01 0.01
-2.8: 0.40 0.17 0.06 0.00 0.01 0.01
-2.6: 0.43 0.21 0.05 0.00 0.00 0.01
-2.4: 0.54 0.29 0.06 0.00 0.00 0.01
-2.2: 0.53 0.29 0.06 0.00 0.00 0.01
-2.0: 0.28 0.10 0.05 0.00 0.00 0.01
-1.8: 0.13 0.01 0.02 0.00 0.00 0.01
-1.6: 0.05 0.01 0.01 0.00 0.00 0.00
-1.4: 0.08 0.01 0.01 0.00 0.00 0.00
-1.2: 0.14 0.01 0.02 0.00 0.00 0.01
-1.0: 0.09 0.01 0.01 0.00 0.00 0.00
-0.8: 0.10 0.00 0.01 0.00 0.00 0.00
-0.6: 0.14 0.01 0.02 0.00 0.00 0.01
-0.4: 0.10 0.00 0.01 0.00 0.00 0.00
-0.2: 0.09 0.00 0.01 0.00 0.00 0.00
0.0: 0.10 0.00 0.01 0.00 0.00 0.00
0.2: 0.08 0.00 0.01 0.00 0.00 0.00
0.4: 0.13 0.01 0.01 0.00 0.00 0.00
0.6: 0.14 0.00 0.01 0.00 0.00 0.00
0.8: 0.11 0.01 0.01 0.01 0.00 0.00
1.0: 0.13 0.01 0.01 0.01 0.00 0.00
1.2: 0.11 0.01 0.01 0.01 0.00 0.00
1.4: 0.14 0.01 0.01 0.01 0.00 0.00
1.6: 0.19 0.01 0.01 0.01 0.00 0.01
1.8: 0.20 0.01 0.01 0.01 0.00 0.01
2.0: 0.12 0.01 0.01 0.01 0.00 0.00
2.2: 0.16 0.01 0.01 0.01 0.00 0.00
2.4: 0.16 0.02 0.01 0.02 0.00 0.00
2.6: 0.20 0.02 0.01 0.02 0.00 0.00
2.8: 0.10 0.01 0.00 0.01 0.00 0.00
3.0: 0.17 0.02 0.01 0.01 0.00 0.01
3.2: 0.23 0.02 0.01 0.02 0.00 0.01
3.4: 0.24 0.03 0.01 0.04 0.00 0.01
3.6: 0.25 0.04 0.01 0.06 0.01 0.01
3.8: 0.27 0.05 0.01 0.07 0.01 0.01
4.0: 0.23 0.03 0.01 0.04 0.01 0.01
4.2: 0.34 0.06 0.01 0.10 0.01 0.01
4.4: 0.29 0.04 0.01 0.06 0.01 0.01
4.6: 0.29 0.04 0.01 0.06 0.01 0.01
4.8: 0.29 0.03 0.01 0.04 0.02 0.01
5.0: 0.28 0.03 0.01 0.05 0.02 0.01
5.2: 0.37 0.04 0.01 0.05 0.03 0.01
5.4: 0.41 0.05 0.01 0.06 0.03 0.01
5.6: 0.34 0.04 0.01 0.06 0.03 0.01
5.8: 0.27 0.03 0.01 0.04 0.02 0.01
6.0: 0.22 0.02 0.00 0.02 0.02 0.01
6.2: 0.31 0.02 0.01 0.01 0.03 0.01
6.4: 0.29 0.02 0.01 0.01 0.03 0.01
6.6: 0.30 0.02 0.01 0.01 0.03 0.01
6.8: 0.28 0.02 0.01 0.01 0.03 0.01
7.0: 0.37 0.03 0.01 0.01 0.03 0.01
7.2: 0.30 0.03 0.01 0.01 0.03 0.01
7.4: 0.31 0.03 0.01 0.01 0.03 0.01
7.6: 0.36 0.04 0.01 0.02 0.04 0.01
7.8: 0.46 0.07 0.01 0.02 0.05 0.01
8.0: 0.42 0.05 0.01 0.01 0.04 0.01
8.2: 0.38 0.03 0.01 0.01 0.03 0.01

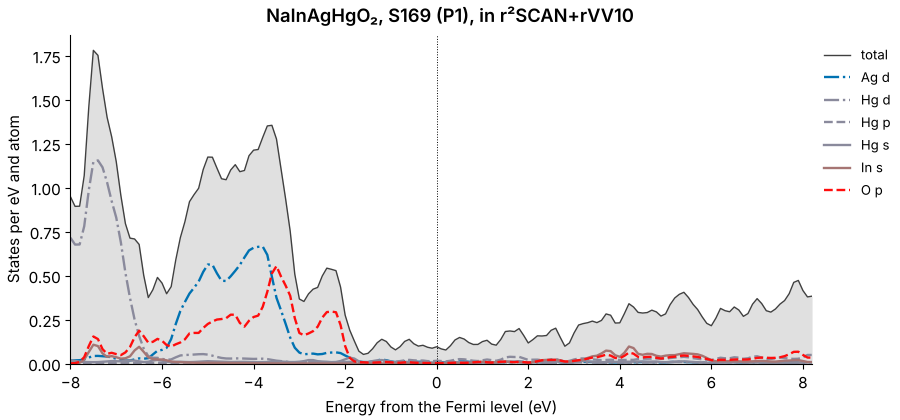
Density of states of S169, smeared by 0.1 eV. It is a metal. No bands along a path were calculated for this cell of 48 atoms.

S1690, an ordered state, has 36 atoms in the cell that was calculated.
The relaxation didn't finish. Its last structure:
P1; a 3.232, b 8.491, c 21.739, α 91.6, β 90.1, γ 100.8
Na 0.640 0.441 0.026
Na 0.430 0.019 0.267
Na 0.976 0.112 0.024
Na 0.524 0.213 0.786
Na 0.312 0.784 0.024
Na 0.755 0.667 0.776
In 0.205 0.569 0.147
In 0.083 0.329 0.901
In 0.536 0.232 0.152
In 0.414 0.989 0.896
In 0.869 0.898 0.148
In 0.748 0.658 0.904
Ag 0.408 0.980 0.476
Ag 0.955 0.073 0.673
Ag 0.775 0.712 0.500
Ag 0.606 0.377 0.473
Ag 0.179 0.519 0.572
Ag 0.200 0.566 0.396
Hg 0.331 0.830 0.618
Hg 0.723 0.607 0.288
Hg 0.850 0.862 0.378
Hg 0.027 0.214 0.377
Hg 0.602 0.364 0.662
Hg 0.007 0.177 0.550
O 0.089 0.338 0.098
O 0.195 0.551 0.958
O 0.971 0.105 0.845
O 0.654 0.466 0.201
O 0.424 0.008 0.095
O 0.527 0.216 0.953
O 0.298 0.758 0.847
O 0.980 0.119 0.203
O 0.757 0.674 0.093
O 0.863 0.888 0.952
O 0.637 0.437 0.848
O 0.317 0.791 0.202
Na has 3 or 6 O at 2.27–2.52 Å; In has 6 O at 2.16–2.24 Å; Hg has 0 or 1 O at 2.21 Å.
By those neighbours, the Na polyhedra share corners and edges with one another and form chains and sheets; the In polyhedra share edges with one another and form sheets; no two Ag share an anion; no two Hg share an anion. All the bonds between cations and anions together form isolated groups and sheets.
Volume 16.27 Å³/atom. Energy +25.3 meV/atom above DFT's lowest, where the learned potential had +21.1 above its own lowest of these.
On the final k-mesh, 10×4×2, the largest force is 0.156 eV/Å.
It is a metal, with 0.107 states per eV and atom at the Fermi level, whose weight in the atoms' spheres is 34% Hg p, 18% Ag d, 17% Hg s, 8% Ag s and 8% Hg d.
The relaxation and the bands in r²SCAN+rVV10 took 20852 s on 16 CPU cores (AMD EPYC), not counting earlier runs of it.

S174, an ordered state, has 24 atoms in the cell that was calculated.
Its relaxation, from the learned potential's structure, with the volume in Å³/atom, the pressure in GPa, the largest force in eV/Å and the energy in meV/atom above the last step's:
15.332 +1.48 0.287 +1.91
15.470 +0.15 0.050 -0.36
15.504 -0.22 0.028 -0.44
15.488 +0.65 0.031 -0.45
15.504 +0.14 0.026 -0.44
15.504 +0.07 0.113 +0.34
15.522 -0.01 0.031 0.00
Relaxed:
Pm; a 5.582, b 3.220, c 20.807, α 90.0, β 95.2, γ 90.0
Na 1a 0.005 0.000 0.018
Na 1a 0.252 0.000 0.756
Na 1b 0.505 0.500 0.018
Na 1b 0.751 0.500 0.756
In 1b 0.128 0.500 0.885
In 1b 0.882 0.500 0.146
In 1a 0.628 0.000 0.885
In 1a 0.382 0.000 0.146
Ag 1b 0.003 0.500 0.408
Ag 1a 0.100 0.000 0.303
Ag 1b 0.345 0.500 0.519
Ag 1a 0.441 0.000 0.410
Hg 1a 0.828 0.000 0.511
Hg 1b 0.045 0.500 0.633
Hg 1b 0.614 0.500 0.310
Hg 1a 0.540 0.000 0.633
O 1a 0.313 0.000 0.939
O 1a 0.695 0.000 0.087
O 1a 0.065 0.000 0.197
O 1a 0.942 0.000 0.826
O 1b 0.813 0.500 0.939
O 1b 0.196 0.500 0.087
O 1b 0.566 0.500 0.198
O 1b 0.442 0.500 0.826
Na has 3 or 6 O at 2.35–2.47 Å; In has 6 O at 2.14–2.22 Å; Ag has 0 or 1 O at 2.19 Å; Hg has 0 or 1 O at 2.31 Å.
By those neighbours, the Na polyhedra share corners and edges with one another and form sheets; the In polyhedra share edges with one another and form sheets; no two Ag share an anion; no two Hg share an anion. All the bonds between cations and anions together form isolated groups and sheets.

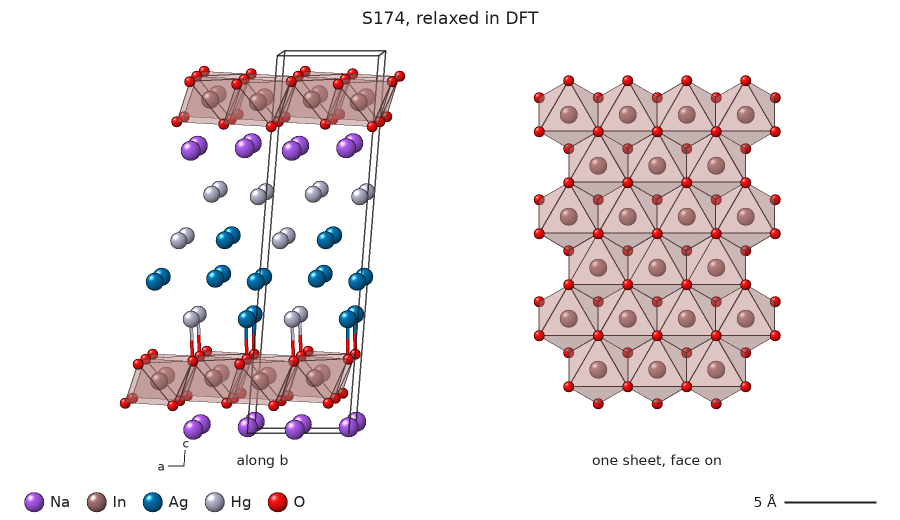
S174, relaxed in DFT, seen along b (left) and as one sheet, face on (right), with its conventional cell outlined. Polyhedra are drawn round In, and the bonds of Na are left out.

Volume 15.52 Å³/atom. Energy +4.3 meV/atom above DFT's lowest, where the learned potential had +5.3 above its own lowest of these.
On the final k-mesh, 10×6×2, the largest force is 0.034 eV/Å.
It is a metal, with 0.110 states per eV and atom at the Fermi level, whose weight in the atoms' spheres is 32% Hg p, 19% Ag d, 15% Hg s, 8% Ag s and 7% O p.
The relaxation and the bands in r²SCAN+rVV10 took 14450 s on 16 CPU cores (AMD EPYC).
The bands nearest the Fermi level, in eV from it:
Γ: -2.21 -2.16 -2.11 -2.09 -1.54 -1.38 -0.66 -0.06 0.08 0.46 1.16 2.30 2.64 3.35 3.52 3.81
Z: -2.52 -2.15 -1.74 -1.63 -0.19 -0.06 1.89 2.04 2.55 2.59 2.88 3.50 3.84 3.98 4.10 4.14
D: -2.52 -2.15 -1.74 -1.63 -0.19 -0.06 1.89 2.04 2.55 2.59 2.89 3.49 3.84 3.98 4.11 4.14
B: -2.21 -2.16 -2.11 -2.09 -1.66 -1.38 -0.65 -0.06 0.30 0.45 0.89 2.30 3.02 3.16 3.38 3.81
A: -3.01 -3.01 -2.28 -2.23 -2.13 -1.81 0.03 0.41 2.14 2.31 2.64 3.02 3.80 4.11 4.80 4.94
E: -2.13 -2.13 -1.75 -1.27 -0.94 -0.67 -0.02 0.06 0.20 0.35 2.36 2.39 3.31 3.37 3.80 3.81
C_2: -2.13 -2.13 -1.75 -1.26 -0.94 -0.67 -0.02 0.06 0.20 0.35 2.36 2.40 3.31 3.38 3.81 3.82
Y_2: -3.02 -2.98 -2.29 -2.23 -2.13 -1.82 0.04 0.42 2.07 2.26 2.74 3.12 3.74 4.03 4.82 4.93
0.5 of the way from Γ to Z: -2.43 -2.38 -2.20 -1.55 -0.35 -0.04 0.87 0.97 1.83 1.96 2.45 2.73 3.27 3.62 4.07 4.41
0.5 of the way from Z to D: -2.52 -2.15 -1.74 -1.63 -0.19 -0.06 1.89 2.04 2.55 2.59 2.88 3.50 3.84 3.98 4.10 4.14
0.5 of the way from D to B: -2.43 -2.38 -2.20 -1.55 -0.36 -0.04 0.87 0.97 1.88 2.00 2.40 2.58 3.27 3.88 4.08 4.41
0.5 of the way from B to Γ: -2.21 -2.16 -2.11 -2.09 -1.60 -1.38 -0.66 -0.06 0.18 0.46 1.03 2.30 2.79 3.33 3.43 3.81
0.5 of the way from Γ to A: -2.77 -2.55 -2.53 -2.22 -2.12 -1.10 -0.85 0.82 1.43 1.72 1.84 2.89 3.27 3.49 3.92 4.14
0.5 of the way from A to E: -2.90 -2.58 -2.48 -2.39 -1.77 -1.00 1.00 1.42 2.90 3.15 3.35 3.70 3.87 3.94 4.53 4.62
0.5 of the way from E to Z: -2.40 -2.14 -1.56 -1.52 -0.26 -0.07 0.34 0.49 1.39 1.40 2.85 2.98 3.46 3.66 3.99 4.00
0.5 of the way from Z to C_2: -2.40 -2.14 -1.56 -1.52 -0.26 -0.07 0.34 0.49 1.39 1.40 2.85 2.98 3.45 3.66 3.99 4.00
0.5 of the way from C_2 to Y_2: -2.91 -2.59 -2.48 -2.39 -1.77 -1.00 1.00 1.42 2.91 3.15 3.35 3.73 3.87 3.98 4.45 4.50
0.5 of the way from Y_2 to Γ: -2.77 -2.56 -2.53 -2.22 -2.12 -1.09 -0.84 0.79 1.44 1.75 1.85 2.88 3.26 3.47 3.93 4.20
The density of states per eV and atom, smeared by 0.1 eV, against the energy in eV from the Fermi level. An orbital's share counts only what lies in the atoms' spheres. Energies with no states are left out. Columns: total, O p, Ag d, In s, In p, Hg d.
-8.0: 0.93 0.00 0.02 0.00 0.00 0.71
-7.8: 0.98 0.01 0.02 0.01 0.00 0.74
-7.6: 1.64 0.12 0.04 0.08 0.00 1.10
-7.4: 1.73 0.13 0.05 0.09 0.00 1.16
-7.2: 1.38 0.06 0.04 0.04 0.00 1.00
-7.0: 1.08 0.05 0.03 0.03 0.00 0.78
-6.8: 0.69 0.07 0.02 0.03 0.01 0.41
-6.6: 0.69 0.18 0.03 0.09 0.02 0.18
-6.4: 0.44 0.13 0.04 0.05 0.02 0.06
-6.2: 0.42 0.12 0.06 0.02 0.02 0.03
-6.0: 0.45 0.13 0.08 0.02 0.02 0.03
-5.8: 0.48 0.10 0.16 0.01 0.02 0.03
-5.6: 0.77 0.14 0.32 0.01 0.02 0.05
-5.4: 0.98 0.16 0.45 0.01 0.03 0.05
-5.2: 1.00 0.19 0.45 0.01 0.03 0.05
-5.0: 1.18 0.22 0.59 0.00 0.03 0.05
-4.8: 1.19 0.30 0.53 0.00 0.04 0.03
-4.6: 1.05 0.24 0.49 0.00 0.03 0.03
-4.4: 1.00 0.21 0.51 0.00 0.02 0.03
-4.2: 1.17 0.26 0.61 0.00 0.03 0.03
-4.0: 1.25 0.28 0.68 0.00 0.02 0.03
-3.8: 1.34 0.35 0.69 0.00 0.02 0.03
-3.6: 1.28 0.51 0.43 0.00 0.02 0.02
-3.4: 0.99 0.49 0.21 0.00 0.02 0.01
-3.2: 0.68 0.34 0.11 0.00 0.01 0.01
-3.0: 0.43 0.20 0.07 0.00 0.01 0.01
-2.8: 0.37 0.16 0.05 0.00 0.01 0.01
-2.6: 0.38 0.20 0.04 0.00 0.00 0.01
-2.4: 0.56 0.31 0.06 0.00 0.00 0.01
-2.2: 0.53 0.28 0.06 0.00 0.00 0.01
-2.0: 0.18 0.06 0.03 0.00 0.00 0.01
-1.8: 0.12 0.01 0.02 0.00 0.00 0.01
-1.6: 0.11 0.01 0.02 0.00 0.00 0.00
-1.4: 0.15 0.01 0.02 0.00 0.00 0.01
-1.2: 0.09 0.01 0.01 0.00 0.00 0.00
-1.0: 0.04 0.00 0.00 0.00 0.00 0.00
-0.8: 0.07 0.00 0.01 0.00 0.00 0.00
-0.6: 0.10 0.00 0.01 0.00 0.00 0.00
-0.4: 0.13 0.01 0.01 0.00 0.00 0.01
-0.2: 0.10 0.00 0.01 0.00 0.00 0.00
0.0: 0.11 0.00 0.01 0.00 0.00 0.00
0.2: 0.11 0.00 0.01 0.00 0.00 0.00
0.4: 0.14 0.01 0.01 0.00 0.00 0.01
0.6: 0.15 0.01 0.01 0.01 0.00 0.01
0.8: 0.13 0.01 0.01 0.01 0.00 0.00
1.0: 0.10 0.01 0.01 0.00 0.00 0.00
1.2: 0.12 0.01 0.01 0.01 0.00 0.00
1.4: 0.17 0.01 0.01 0.01 0.00 0.01
1.6: 0.17 0.01 0.01 0.02 0.00 0.00
1.8: 0.13 0.01 0.01 0.01 0.00 0.00
2.0: 0.09 0.01 0.01 0.01 0.00 0.00
2.2: 0.14 0.02 0.01 0.02 0.00 0.00
2.4: 0.19 0.02 0.01 0.02 0.00 0.00
2.6: 0.16 0.01 0.01 0.01 0.00 0.00
2.8: 0.18 0.02 0.01 0.02 0.00 0.01
3.0: 0.17 0.01 0.01 0.01 0.00 0.01
3.2: 0.25 0.03 0.01 0.03 0.00 0.01
3.4: 0.26 0.04 0.01 0.04 0.01 0.01
3.6: 0.26 0.03 0.01 0.04 0.01 0.01
3.8: 0.27 0.04 0.01 0.06 0.01 0.01
4.0: 0.32 0.05 0.01 0.08 0.01 0.01
4.2: 0.32 0.05 0.01 0.06 0.01 0.01
4.4: 0.26 0.04 0.01 0.06 0.01 0.01
4.6: 0.32 0.04 0.01 0.06 0.02 0.01
4.8: 0.32 0.03 0.01 0.04 0.02 0.01
5.0: 0.29 0.03 0.01 0.04 0.02 0.01
5.2: 0.33 0.04 0.01 0.05 0.02 0.01
5.4: 0.33 0.04 0.01 0.06 0.03 0.01
5.6: 0.29 0.04 0.01 0.05 0.02 0.01
5.8: 0.30 0.04 0.01 0.05 0.02 0.01
6.0: 0.30 0.03 0.01 0.02 0.03 0.01
6.2: 0.32 0.02 0.01 0.02 0.03 0.01
6.4: 0.28 0.02 0.01 0.01 0.03 0.01
6.6: 0.31 0.02 0.01 0.01 0.03 0.01
6.8: 0.29 0.02 0.01 0.01 0.03 0.01
7.0: 0.29 0.03 0.01 0.02 0.03 0.01
7.2: 0.30 0.03 0.01 0.01 0.03 0.01
7.4: 0.32 0.04 0.01 0.01 0.03 0.01
7.6: 0.49 0.06 0.01 0.02 0.05 0.01
7.8: 0.56 0.07 0.01 0.02 0.05 0.01

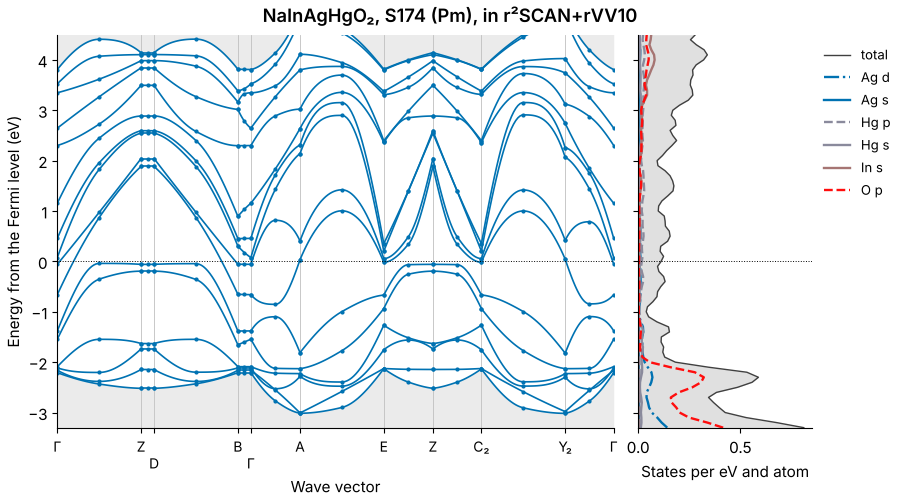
Bands and density of states of S174, in its cell of 24 atoms. It is a metal. Dots are calculated levels and lines join them in order of energy; only 16 bands round the Fermi level were kept, and any others lie in the grey areas.

S175, an ordered state, has 24 atoms in the cell that was calculated.
Its relaxation, from the learned potential's structure, with the volume in Å³/atom, the pressure in GPa, the largest force in eV/Å and the energy in meV/atom above the last step's:
15.355 +1.49 0.278 +0.39
15.503 +0.13 0.057 -1.83
15.538 -0.02 0.079 -1.69
15.540 -0.09 0.021 -1.88
15.540 +0.01 0.093 +0.15
15.548 +0.01 0.035 0.00
Relaxed:
P1; a 3.228, b 5.588, c 20.772, α 84.8, β 90.0, γ 90.0
Na 0.421 0.959 0.505
Na 0.420 0.713 0.243
Na 0.921 0.458 0.505
Na 0.921 0.212 0.244
In 0.420 0.582 0.633
In 0.921 0.836 0.372
In 0.920 0.081 0.634
In 0.421 0.336 0.372
Ag 0.419 0.129 0.896
Ag 0.419 0.854 0.791
Ag 0.919 0.694 0.898
Ag 0.419 0.787 0.006
Hg 0.919 0.921 0.119
Hg 0.919 0.377 0.797
Hg 0.419 0.421 0.123
Hg 0.919 0.305 0.999
O 0.421 0.651 0.427
O 0.920 0.768 0.575
O 0.421 0.023 0.314
O 0.420 0.897 0.685
O 0.921 0.151 0.427
O 0.420 0.268 0.575
O 0.921 0.523 0.314
O 0.920 0.398 0.685
Na has 3 or 6 O at 2.35–2.47 Å; In has 6 O at 2.14–2.23 Å; Ag has 0 or 1 O at 2.20 Å; Hg has 0 or 1 O at 2.31 Å.
By those neighbours, the Na polyhedra share corners and edges with one another and form sheets; the In polyhedra share edges with one another and form sheets; no two Ag share an anion; no two Hg share an anion. All the bonds between cations and anions together form isolated groups and sheets.

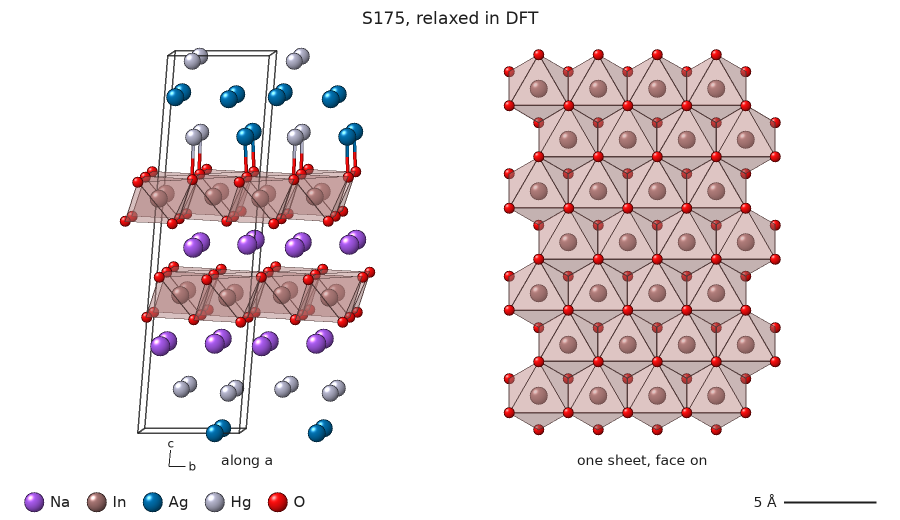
S175, relaxed in DFT, seen along a (left) and as one sheet, face on (right), with its conventional cell outlined. Polyhedra are drawn round In, and the bonds of Na are left out.

Volume 15.55 Å³/atom. Energy +2.5 meV/atom above DFT's lowest, where the learned potential had +5.3 above its own lowest of these.
On the final k-mesh, 10×6×2, the largest force is 0.022 eV/Å.
It is a metal, with 0.092 states per eV and atom at the Fermi level, whose weight in the atoms' spheres is 30% Hg p, 19% Ag d, 14% Hg s, 8% Ag s and 8% O p.
The relaxation and the bands in r²SCAN+rVV10 took 7556 s on 16 CPU cores (AMD EPYC).
The bands nearest the Fermi level, in eV from it:
Γ: -2.41 -2.21 -2.15 -2.13 -2.11 -1.53 -1.32 -0.84 0.06 0.06 0.56 1.15 1.98 2.63 3.42 3.71
X: -3.10 -3.01 -2.92 -2.32 -2.22 -2.13 -1.77 0.01 0.45 2.04 2.23 2.73 3.13 3.72 4.01 4.86
Y: -2.58 -2.51 -2.15 -1.85 -1.33 -0.73 0.33 1.84 2.10 2.49 2.51 2.83 3.26 3.73 3.92 4.10
Z: -2.41 -2.21 -2.15 -2.13 -2.11 -1.65 -1.31 -0.84 0.06 0.29 0.56 0.89 1.98 3.01 3.12 3.72
R: -2.20 -2.16 -2.11 -1.83 -1.25 -1.14 -0.45 0.04 0.20 0.29 0.50 1.00 2.94 3.31 3.76 3.76
T: -2.58 -2.51 -2.15 -1.85 -1.33 -0.73 0.33 1.84 2.10 2.49 2.51 2.83 3.26 3.73 3.92 4.09
U: -3.10 -3.02 -2.94 -2.31 -2.22 -2.13 -1.76 0.00 0.44 2.12 2.29 2.60 3.03 3.81 4.12 4.77
V: -2.20 -2.16 -2.10 -1.83 -1.25 -1.14 -0.45 0.04 0.20 0.29 0.50 1.00 2.93 3.34 3.76 3.76
0.5 of the way from Γ to X: -2.91 -2.75 -2.58 -2.48 -2.22 -2.12 -1.08 -0.81 0.76 1.36 1.75 1.85 2.86 3.29 3.41 3.88
0.5 of the way from Y to Γ: -2.61 -2.46 -2.38 -2.19 -1.55 -0.37 -0.07 0.61 1.18 1.84 2.12 2.50 2.74 2.93 3.62 3.97
0.5 of the way from Γ to Z: -2.41 -2.21 -2.15 -2.13 -2.11 -1.59 -1.31 -0.84 0.06 0.17 0.56 1.03 1.98 2.77 3.33 3.71
0.5 of the way from R to Γ: -2.99 -2.68 -2.40 -2.18 -2.14 -1.59 -0.03 0.36 1.94 2.18 2.60 2.70 3.15 3.88 4.10 4.13
0.5 of the way from Γ to T: -2.60 -2.46 -2.38 -2.19 -1.55 -0.38 -0.07 0.61 1.18 1.88 2.12 2.47 2.67 2.93 3.74 3.97
0.5 of the way from U to Γ: -2.91 -2.73 -2.58 -2.47 -2.22 -2.12 -1.09 -0.82 0.80 1.35 1.71 1.85 2.90 3.29 3.41 3.86
0.5 of the way from Γ to V: -2.99 -2.68 -2.40 -2.18 -2.13 -1.59 -0.03 0.35 1.94 2.19 2.60 2.69 3.16 3.83 4.09 4.13
The density of states per eV and atom, smeared by 0.1 eV, against the energy in eV from the Fermi level. An orbital's share counts only what lies in the atoms' spheres. Energies with no states are left out. Columns: total, O p, Ag d, In s, In p, Hg d.
-8.0: 0.90 0.00 0.02 0.00 0.00 0.69
-7.8: 0.95 0.01 0.02 0.01 0.00 0.71
-7.6: 1.62 0.12 0.04 0.09 0.00 1.07
-7.4: 1.73 0.12 0.04 0.08 0.00 1.18
-7.2: 1.44 0.06 0.04 0.04 0.00 1.06
-7.0: 1.12 0.05 0.02 0.03 0.00 0.82
-6.8: 0.63 0.07 0.01 0.03 0.01 0.37
-6.6: 0.67 0.17 0.03 0.09 0.02 0.17
-6.4: 0.42 0.14 0.03 0.05 0.02 0.05
-6.2: 0.41 0.13 0.05 0.02 0.02 0.03
-6.0: 0.47 0.13 0.10 0.02 0.02 0.03
-5.8: 0.57 0.10 0.21 0.01 0.02 0.04
-5.6: 0.74 0.13 0.29 0.01 0.02 0.05
-5.4: 0.88 0.15 0.40 0.00 0.03 0.04
-5.2: 1.07 0.19 0.52 0.00 0.03 0.05
-5.0: 1.16 0.22 0.57 0.00 0.03 0.05
-4.8: 1.10 0.30 0.45 0.00 0.04 0.03
-4.6: 1.04 0.25 0.47 0.00 0.03 0.03
-4.4: 1.08 0.21 0.58 0.00 0.02 0.03
-4.2: 1.19 0.27 0.63 0.00 0.03 0.03
-4.0: 1.22 0.26 0.68 0.00 0.02 0.03
-3.8: 1.32 0.35 0.66 0.00 0.02 0.03
-3.6: 1.26 0.52 0.40 0.00 0.02 0.02
-3.4: 1.06 0.49 0.26 0.00 0.02 0.01
-3.2: 0.67 0.31 0.13 0.00 0.01 0.01
-3.0: 0.39 0.18 0.07 0.00 0.01 0.01
-2.8: 0.37 0.16 0.05 0.00 0.01 0.01
-2.6: 0.42 0.21 0.05 0.00 0.00 0.01
-2.4: 0.56 0.31 0.06 0.00 0.00 0.01
-2.2: 0.54 0.28 0.07 0.00 0.00 0.01
-2.0: 0.17 0.06 0.03 0.00 0.00 0.01
-1.8: 0.14 0.01 0.02 0.00 0.00 0.01
-1.6: 0.08 0.01 0.01 0.00 0.00 0.00
-1.4: 0.12 0.01 0.02 0.00 0.00 0.00
-1.2: 0.12 0.01 0.02 0.00 0.00 0.00
-1.0: 0.07 0.00 0.01 0.00 0.00 0.00
-0.8: 0.08 0.00 0.01 0.00 0.00 0.00
-0.6: 0.11 0.01 0.01 0.00 0.00 0.00
-0.4: 0.13 0.01 0.01 0.00 0.00 0.01
-0.2: 0.07 0.00 0.01 0.00 0.00 0.00
0.0: 0.09 0.00 0.01 0.00 0.00 0.00
0.2: 0.13 0.00 0.01 0.00 0.00 0.00
0.4: 0.13 0.01 0.01 0.00 0.00 0.00
0.6: 0.12 0.01 0.01 0.01 0.00 0.00
0.8: 0.16 0.01 0.01 0.01 0.00 0.01
1.0: 0.13 0.01 0.01 0.00 0.00 0.00
1.2: 0.13 0.01 0.01 0.01 0.00 0.01
1.4: 0.14 0.01 0.01 0.01 0.00 0.00
1.6: 0.20 0.01 0.01 0.01 0.00 0.01
1.8: 0.13 0.01 0.01 0.01 0.00 0.00
2.0: 0.13 0.01 0.01 0.01 0.00 0.00
2.2: 0.16 0.02 0.01 0.02 0.00 0.00
2.4: 0.15 0.02 0.01 0.02 0.00 0.00
2.6: 0.14 0.01 0.01 0.01 0.00 0.00
2.8: 0.17 0.02 0.01 0.02 0.00 0.01
3.0: 0.20 0.02 0.01 0.02 0.00 0.01
3.2: 0.25 0.03 0.01 0.03 0.00 0.01
3.4: 0.25 0.04 0.01 0.04 0.01 0.01
3.6: 0.23 0.04 0.01 0.05 0.01 0.00
3.8: 0.32 0.04 0.01 0.07 0.01 0.01
4.0: 0.31 0.05 0.01 0.08 0.01 0.01
4.2: 0.27 0.04 0.01 0.05 0.01 0.01
4.4: 0.29 0.05 0.01 0.07 0.01 0.01
4.6: 0.29 0.04 0.01 0.05 0.02 0.01
4.8: 0.27 0.03 0.01 0.04 0.02 0.01
5.0: 0.30 0.04 0.01 0.05 0.02 0.01
5.2: 0.31 0.04 0.01 0.05 0.02 0.01
5.4: 0.36 0.04 0.01 0.05 0.03 0.01
5.6: 0.31 0.04 0.01 0.05 0.02 0.01
5.8: 0.28 0.03 0.01 0.04 0.02 0.01
6.0: 0.32 0.03 0.01 0.02 0.03 0.01
6.2: 0.33 0.02 0.01 0.01 0.03 0.01
6.4: 0.36 0.03 0.01 0.02 0.04 0.01
6.6: 0.27 0.02 0.01 0.01 0.03 0.01
6.8: 0.30 0.02 0.01 0.01 0.03 0.01
7.0: 0.33 0.03 0.01 0.01 0.03 0.01
7.2: 0.33 0.04 0.01 0.01 0.03 0.01
7.4: 0.43 0.05 0.01 0.01 0.04 0.01
7.6: 0.48 0.06 0.01 0.02 0.05 0.01
7.8: 0.49 0.06 0.01 0.02 0.05 0.01

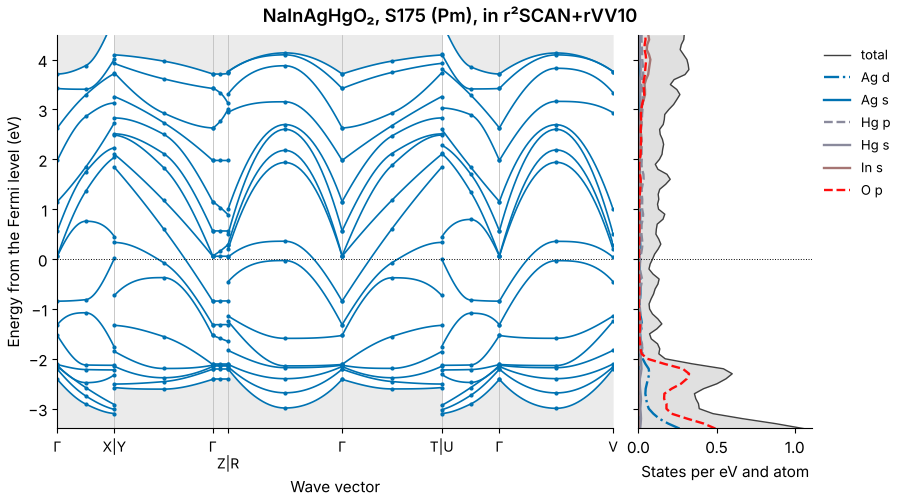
Bands and density of states of S175, in its cell of 24 atoms. It is a metal. Dots are calculated levels and lines join them in order of energy; only 16 bands round the Fermi level were kept, and any others lie in the grey areas.

S179, an ordered state, has 24 atoms in the cell that was calculated.
Its relaxation, from the learned potential's structure, with the volume in Å³/atom, the pressure in GPa, the largest force in eV/Å and the energy in meV/atom above the last step's:
15.354 +1.46 0.279 +0.30
15.492 +0.14 0.045 -1.90
15.527 +0.07 0.055 -1.83
15.545 -0.15 0.026 -1.93
15.523 -0.01 0.009 -1.96
15.523 +0.08 0.088 +0.13
15.542 +0.01 0.019 0.00
Relaxed:
P1; a 3.228, b 5.586, c 20.685, α 90.1, β 90.0, γ 90.0
Na 0.870 0.032 0.992
Na 0.367 0.196 0.731
Na 0.370 0.532 0.992
Na 0.868 0.698 0.731
In 0.369 0.864 0.860
In 0.871 0.699 0.121
In 0.869 0.364 0.860
In 0.371 0.198 0.121
Ag 0.870 0.728 0.384
Ag 0.370 0.163 0.385
Ag 0.871 0.034 0.493
Ag 0.870 0.039 0.279
Hg 0.370 0.518 0.486
Hg 0.369 0.863 0.607
Hg 0.370 0.514 0.284
Hg 0.868 0.362 0.610
O 0.869 0.698 0.914
O 0.371 0.865 0.062
O 0.871 0.032 0.172
O 0.869 0.030 0.801
O 0.369 0.198 0.914
O 0.871 0.365 0.062
O 0.371 0.532 0.173
O 0.369 0.531 0.801
Na has 3 or 6 O at 2.35–2.47 Å; In has 6 O at 2.14–2.23 Å; Ag has 0 or 1 O at 2.20 Å; Hg has 0 or 1 O at 2.31 Å.
By those neighbours, the Na polyhedra share corners and edges with one another and form sheets; the In polyhedra share edges with one another and form sheets; no two Ag share an anion; no two Hg share an anion. All the bonds between cations and anions together form isolated groups and sheets.

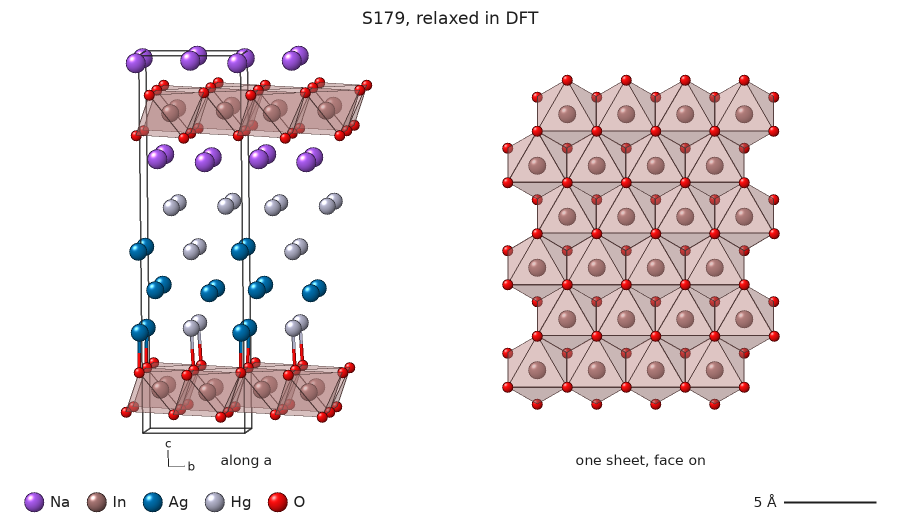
S179, relaxed in DFT, seen along a (left) and as one sheet, face on (right), with its conventional cell outlined. Polyhedra are drawn round In, and the bonds of Na are left out.

Volume 15.54 Å³/atom. Energy +2.3 meV/atom above DFT's lowest, where the learned potential had +5.3 above its own lowest of these.
On the final k-mesh, 10×6×2, the largest force is 0.014 eV/Å.
It is a metal, with 0.091 states per eV and atom at the Fermi level, whose weight in the atoms' spheres is 30% Hg p, 19% Ag d, 15% Hg s, 8% O p and 8% Ag s.
The relaxation and the bands in r²SCAN+rVV10 took 17449 s on 16 CPU cores (AMD EPYC).
The bands nearest the Fermi level, in eV from it:
Γ: -2.44 -2.23 -2.17 -2.12 -2.12 -1.53 -1.31 -0.85 0.05 0.08 0.59 1.15 1.94 2.62 3.39 3.69
X: -3.10 -3.01 -2.96 -2.32 -2.24 -2.14 -1.76 0.01 0.45 2.03 2.23 2.75 3.16 3.65 3.95 4.92
Y: -2.56 -2.52 -2.16 -1.85 -1.33 -0.73 0.33 1.83 2.10 2.49 2.54 2.83 3.35 3.73 3.93 4.06
Z: -2.44 -2.23 -2.17 -2.12 -2.12 -1.65 -1.31 -0.85 0.08 0.28 0.59 0.88 1.94 3.00 3.11 3.65
R_2: -2.21 -2.16 -2.10 -1.83 -1.25 -1.15 -0.44 0.04 0.20 0.31 0.54 0.98 2.84 3.26 3.75 3.77
T_2: -2.56 -2.52 -2.16 -1.85 -1.33 -0.73 0.33 1.83 2.10 2.49 2.54 2.82 3.35 3.73 3.93 4.05
U_2: -3.10 -3.01 -2.97 -2.32 -2.24 -2.14 -1.76 0.01 0.44 2.12 2.28 2.58 3.00 3.87 4.19 4.66
V_2: -2.21 -2.16 -2.11 -1.83 -1.26 -1.15 -0.44 0.05 0.20 0.31 0.53 0.98 2.85 3.24 3.76 3.76
0.5 of the way from Γ to X: -2.92 -2.72 -2.59 -2.51 -2.23 -2.13 -1.07 -0.81 0.75 1.41 1.74 1.82 2.85 3.20 3.46 3.89
0.5 of the way from Y to Γ: -2.61 -2.44 -2.39 -2.21 -1.55 -0.37 -0.07 0.60 1.19 1.83 2.12 2.55 2.75 2.88 3.61 4.00
0.5 of the way from Γ to Z: -2.44 -2.23 -2.17 -2.12 -2.12 -1.59 -1.31 -0.85 0.08 0.16 0.59 1.02 1.94 2.76 3.31 3.66
0.5 of the way from R_2 to Γ: -3.01 -2.69 -2.40 -2.19 -2.13 -1.58 -0.03 0.35 1.94 2.21 2.60 2.67 3.16 3.89 4.03 4.16
0.5 of the way from Γ to T_2: -2.60 -2.44 -2.39 -2.21 -1.55 -0.37 -0.07 0.60 1.19 1.87 2.12 2.50 2.71 2.88 3.73 4.00
0.5 of the way from U_2 to Γ: -2.92 -2.71 -2.59 -2.51 -2.23 -2.13 -1.09 -0.82 0.82 1.38 1.68 1.80 2.94 3.22 3.47 3.81
0.5 of the way from Γ to V_2: -3.00 -2.69 -2.40 -2.19 -2.14 -1.58 -0.03 0.36 1.94 2.17 2.61 2.72 3.18 3.82 4.03 4.15
The density of states per eV and atom, smeared by 0.1 eV, against the energy in eV from the Fermi level. An orbital's share counts only what lies in the atoms' spheres. Energies with no states are left out. Columns: total, O p, Ag d, In s, In p, Hg d.
-8.0: 0.90 0.00 0.02 0.00 0.00 0.68
-7.8: 0.95 0.02 0.02 0.01 0.00 0.71
-7.6: 1.64 0.13 0.04 0.09 0.00 1.07
-7.4: 1.73 0.12 0.05 0.08 0.00 1.18
-7.2: 1.42 0.06 0.04 0.04 0.00 1.04
-7.0: 1.12 0.05 0.02 0.03 0.00 0.82
-6.8: 0.65 0.07 0.01 0.03 0.01 0.38
-6.6: 0.68 0.18 0.03 0.09 0.02 0.18
-6.4: 0.41 0.14 0.03 0.05 0.02 0.05
-6.2: 0.42 0.13 0.06 0.02 0.02 0.03
-6.0: 0.46 0.12 0.10 0.02 0.02 0.03
-5.8: 0.55 0.10 0.20 0.01 0.02 0.04
-5.6: 0.75 0.14 0.30 0.01 0.03 0.05
-5.4: 0.87 0.16 0.39 0.00 0.03 0.04
-5.2: 1.10 0.20 0.53 0.01 0.03 0.05
-5.0: 1.18 0.22 0.58 0.00 0.03 0.05
-4.8: 1.10 0.30 0.45 0.00 0.04 0.03
-4.6: 1.01 0.25 0.46 0.00 0.03 0.03
-4.4: 1.04 0.20 0.55 0.00 0.02 0.03
-4.2: 1.20 0.26 0.63 0.00 0.02 0.03
-4.0: 1.24 0.27 0.68 0.00 0.02 0.03
-3.8: 1.38 0.38 0.68 0.00 0.02 0.03
-3.6: 1.27 0.52 0.41 0.00 0.02 0.02
-3.4: 1.02 0.48 0.25 0.00 0.02 0.01
-3.2: 0.66 0.31 0.13 0.00 0.01 0.01
-3.0: 0.42 0.20 0.07 0.00 0.01 0.01
-2.8: 0.35 0.15 0.05 0.00 0.01 0.01
-2.6: 0.41 0.21 0.05 0.00 0.00 0.01
-2.4: 0.58 0.32 0.07 0.00 0.00 0.01
-2.2: 0.53 0.27 0.07 0.00 0.00 0.01
-2.0: 0.16 0.05 0.03 0.00 0.00 0.01
-1.8: 0.14 0.01 0.02 0.00 0.00 0.01
-1.6: 0.08 0.01 0.01 0.00 0.00 0.00
-1.4: 0.12 0.01 0.02 0.00 0.00 0.00
-1.2: 0.13 0.01 0.02 0.00 0.00 0.00
-1.0: 0.07 0.00 0.01 0.00 0.00 0.00
-0.8: 0.08 0.00 0.01 0.00 0.00 0.00
-0.6: 0.11 0.01 0.01 0.00 0.00 0.00
-0.4: 0.13 0.01 0.01 0.00 0.00 0.01
-0.2: 0.07 0.00 0.01 0.00 0.00 0.00
0.0: 0.09 0.00 0.01 0.00 0.00 0.00
0.2: 0.12 0.00 0.01 0.00 0.00 0.00
0.4: 0.13 0.01 0.01 0.00 0.00 0.00
0.6: 0.12 0.01 0.01 0.01 0.00 0.00
0.8: 0.15 0.01 0.01 0.01 0.00 0.01
1.0: 0.13 0.01 0.01 0.00 0.00 0.00
1.2: 0.13 0.01 0.01 0.01 0.00 0.00
1.4: 0.15 0.01 0.01 0.01 0.00 0.00
1.6: 0.20 0.01 0.01 0.01 0.00 0.01
1.8: 0.13 0.01 0.01 0.01 0.00 0.00
2.0: 0.14 0.01 0.01 0.01 0.00 0.00
2.2: 0.16 0.02 0.01 0.02 0.00 0.00
2.4: 0.16 0.02 0.01 0.02 0.00 0.00
2.6: 0.14 0.01 0.01 0.01 0.00 0.00
2.8: 0.16 0.02 0.01 0.02 0.00 0.01
3.0: 0.20 0.02 0.01 0.02 0.00 0.01
3.2: 0.24 0.03 0.01 0.03 0.00 0.01
3.4: 0.24 0.03 0.01 0.04 0.01 0.01
3.6: 0.23 0.04 0.01 0.05 0.01 0.00
3.8: 0.32 0.05 0.01 0.07 0.01 0.01
4.0: 0.32 0.05 0.01 0.08 0.01 0.01
4.2: 0.26 0.04 0.01 0.05 0.01 0.01
4.4: 0.29 0.04 0.01 0.07 0.01 0.01
4.6: 0.28 0.04 0.01 0.05 0.02 0.01
4.8: 0.26 0.03 0.01 0.03 0.02 0.01
5.0: 0.29 0.03 0.01 0.04 0.02 0.01
5.2: 0.35 0.04 0.01 0.06 0.02 0.01
5.4: 0.37 0.04 0.01 0.05 0.03 0.01
5.6: 0.31 0.04 0.01 0.05 0.02 0.01
5.8: 0.28 0.03 0.01 0.04 0.02 0.01
6.0: 0.32 0.03 0.01 0.02 0.03 0.01
6.2: 0.32 0.02 0.01 0.02 0.03 0.01
6.4: 0.37 0.03 0.01 0.02 0.03 0.01
6.6: 0.29 0.02 0.01 0.01 0.02 0.01
6.8: 0.30 0.02 0.01 0.01 0.03 0.01
7.0: 0.31 0.03 0.01 0.01 0.03 0.01
7.2: 0.31 0.03 0.01 0.01 0.03 0.01
7.4: 0.34 0.04 0.01 0.01 0.03 0.01
7.6: 0.48 0.06 0.01 0.02 0.05 0.01
7.8: 0.45 0.06 0.01 0.02 0.04 0.01

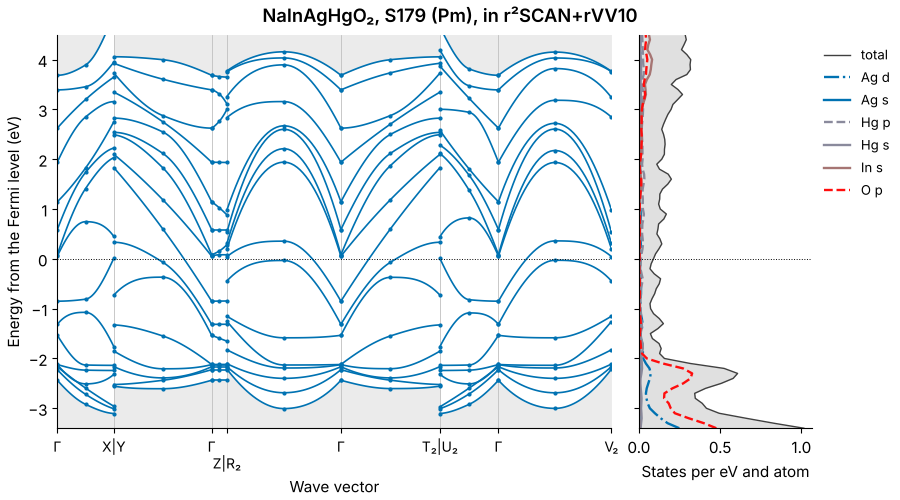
Bands and density of states of S179, in its cell of 24 atoms. It is a metal. Dots are calculated levels and lines join them in order of energy; only 16 bands round the Fermi level were kept, and any others lie in the grey areas.

S1857, an ordered state, has 24 atoms in the cell that was calculated.
Relaxed:
P21/m; a 6.483, b 3.189, c 17.927, α 90.0, β 95.2, γ 90.0
Na 2e 0.314 0.250 0.301
Na 2e 0.105 0.750 0.435
In 2e 0.395 0.250 0.565
In 2e 0.823 0.250 0.305
Ag 2e 0.994 0.250 0.833
Ag 2e 0.432 0.250 0.832
Hg 2e 0.733 0.750 0.918
Hg 2e 0.762 0.250 0.055
O 2e 0.044 0.750 0.302
O 2e 0.377 0.250 0.441
O 2e 0.168 0.750 0.572
O 2e 0.590 0.750 0.310
Na has 5 or 6 O at 2.37–2.50 Å; In has 5 or 6 O at 2.15–2.23 Å; Ag has 1 O at 2.40–2.54 Å.
By those neighbours, the Na polyhedra share edges with one another and form chains; the In polyhedra share edges with one another and form chains; no two Ag share an anion; no two Hg share an anion. All the bonds between cations and anions together form isolated groups and sheets.
Volume 15.38 Å³/atom. Energy +28.3 meV/atom above DFT's lowest, where the learned potential had +28.7 above its own lowest of these.
On the final k-mesh, 10×5×2, the largest force is 0.047 eV/Å.
It is a metal, with 0.063 states per eV and atom at the Fermi level, whose weight in the atoms' spheres is 28% Hg p, 17% O p, 13% Ag d, 9% Hg s and 7% Ag s.
The relaxation and the bands in r²SCAN+rVV10 took 11335 s on 16 CPU cores (AMD EPYC).
